# The electronic structure of SiMo3H22, state by state

The nominal charges in SiMo3H22 are Si +4, Mo +6 and H -1. A search with a learned interatomic potential found its low states, of which a few were chosen to stand for the rest. The states were relaxed in DFT (VASP 6.6.1, r²SCAN+rVV10, PAW, a cutoff of 600 eV, no spin-orbit coupling and no U), keeping their symmetry. They were picked by the potential's energies, as the lowest states of the close polymorphs and of some unlike ones, so some low states are left out. The relaxations used a coarser k-mesh than the final energies and bands. A structure is given by its space group, its conventional cell in Å and degrees, and one atom of each site, with its Wyckoff position and fractional coordinates. Wave vectors and meshes refer to the primitive cell that was calculated, which isn't always the one printed. An atom's neighbours are those within 1.2 times the distance of its nearest, with each distance scaled by the two atoms' covalent radii, and any within the sum of those radii.

S1, an ordered state, has 52 atoms in the cell that was calculated.
Its relaxation, from the learned potential's structure, with the volume in Å³/atom, the pressure in GPa, the largest force in eV/Å and the energy in meV/atom above the last step's:
10.899 +0.19 0.129 +0.56
10.740 +0.43 0.149 +0.58
10.788 -0.07 0.043 +0.10
10.721 -0.13 0.015 +0.05
10.679 -0.17 0.021 +0.02
10.613 -0.18 0.015 0.00
Relaxed:
P1; a 2.943, b 5.048, c 37.220, α 86.6, β 89.8, γ 90.0
Si 0.156 0.975 0.117
Si 0.665 0.575 0.891
Mo 0.661 0.486 0.002
Mo 0.663 0.188 0.941
Mo 0.658 0.130 0.066
Mo 0.163 0.684 0.942
Mo 0.159 0.632 0.067
Mo 0.161 0.985 0.005
H 0.160 0.312 0.035
H 0.164 0.024 0.917
H 0.162 0.331 0.971
H 0.658 0.447 0.091
H 0.666 0.252 0.891
H 0.660 0.801 0.037
H 0.157 0.652 0.117
H 0.662 0.840 0.973
H 0.920 0.130 0.664
H 0.984 0.299 0.409
H 0.039 0.708 0.554
H 0.532 0.757 0.468
H 0.011 0.249 0.493
H 0.054 0.226 0.674
H 0.846 0.388 0.420
H 0.890 0.309 0.508
H 0.416 0.843 0.454
H 0.127 0.798 0.539
H 0.286 0.811 0.380
H 0.596 0.272 0.587
H 0.743 0.109 0.748
H 0.559 0.350 0.323
H 0.539 0.659 0.635
H 0.091 0.470 0.255
H 0.171 0.861 0.301
H 0.443 0.604 0.715
H 0.095 0.070 0.825
H 0.693 0.428 0.335
H 0.636 0.755 0.621
H 0.724 0.503 0.181
H 0.603 0.171 0.762
H 0.715 0.981 0.215
H 0.206 0.598 0.796
H 0.236 0.386 0.243
H 0.084 0.643 0.779
H 0.039 0.952 0.289
H 0.313 0.709 0.704
H 0.604 0.410 0.170
H 0.467 0.188 0.575
H 0.571 0.898 0.228
H 0.240 0.121 0.839
H 0.425 0.918 0.371
H 0.667 0.616 0.851
H 0.155 0.983 0.157
Si has 2 H at 1.49–1.63 Å; Mo has 4 or 6 H at 1.87–2.11 Å; H–H contacts of 0.74–0.75 Å; Si–Mo contacts of 2.48 Å; Mo–Mo contacts of 2.81–2.92 Å.
By those neighbours, no two Si share an anion; the Mo polyhedra share corners and edges with one another and form sheets. All the bonds between cations and anions together form isolated groups and sheets.

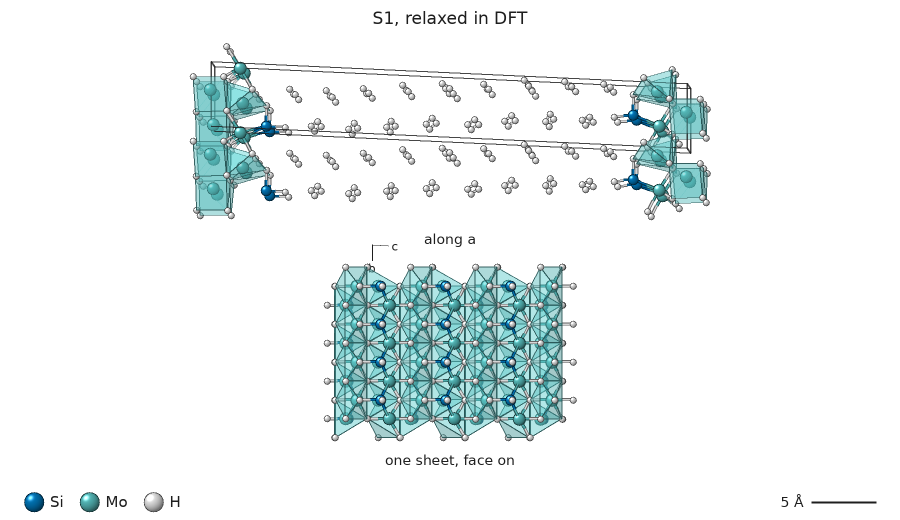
S1, relaxed in DFT, seen along a (above) and as one sheet, face on (below), with its conventional cell outlined. Polyhedra are drawn round Mo where four to nine neighbours enclose it.

Volume 10.61 Å³/atom. Energy 0.0 meV/atom above DFT's lowest, where the learned potential had 0.0 above its own lowest of these.
On the final k-mesh, 11×7×1, the largest force is 0.071 eV/Å.
It is a metal, with 0.115 states per eV and atom at the Fermi level, whose weight in the atoms' spheres is 92% Mo d.
The relaxation and the bands in r²SCAN+rVV10 took 8922 s on 16 CPU cores (Intel(R) Xeon(R) Processor @ 2.80GHz).
The density of states per eV and atom, smeared by 0.1 eV, against the energy in eV from the Fermi level. An orbital's share counts only what lies in the atoms' spheres. Energies with no states are left out. Columns: total, H s, Mo d.
-8.0: 0.12 0.03 0.02
-7.8: 0.22 0.07 0.03
-7.6: 0.25 0.08 0.03
-7.4: 0.16 0.07 0.01
-7.2: 0.16 0.08 0.00
-7.0: 0.19 0.10 0.00
-6.8: 0.25 0.13 0.00
-6.6: 0.31 0.17 0.00
-6.4: 0.48 0.27 0.01
-6.2: 0.65 0.38 0.01
-6.0: 0.66 0.39 0.01
-5.8: 0.45 0.27 0.01
-5.6: 0.24 0.15 0.00
-5.4: 0.08 0.04 0.00
-5.2: 0.08 0.02 0.01
-5.0: 0.12 0.03 0.02
-4.8: 0.12 0.03 0.02
-4.6: 0.16 0.03 0.03
-4.4: 0.16 0.02 0.04
-4.2: 0.08 0.01 0.02
-4.0: 0.08 0.01 0.03
-3.8: 0.10 0.01 0.04
-3.6: 0.15 0.00 0.07
-3.4: 0.14 0.00 0.06
-3.2: 0.09 0.00 0.04
-3.0: 0.14 0.00 0.06
-2.8: 0.17 0.00 0.08
-2.6: 0.09 0.00 0.04
-2.4: 0.11 0.00 0.05
-2.2: 0.17 0.00 0.08
-2.0: 0.10 0.00 0.05
-1.8: 0.13 0.00 0.07
-1.6: 0.15 0.00 0.08
-1.4: 0.22 0.00 0.12
-1.2: 0.19 0.00 0.10
-1.0: 0.23 0.00 0.12
-0.8: 0.23 0.00 0.13
-0.6: 0.15 0.00 0.09
-0.4: 0.07 0.00 0.05
-0.2: 0.10 0.00 0.07
0.0: 0.12 0.00 0.08
0.2: 0.09 0.00 0.06
0.4: 0.11 0.00 0.08
0.6: 0.09 0.00 0.06
0.8: 0.05 0.00 0.03
1.0: 0.05 0.00 0.03
1.2: 0.08 0.00 0.05
1.4: 0.07 0.00 0.05
1.6: 0.11 0.00 0.08
1.8: 0.15 0.00 0.11
2.0: 0.16 0.00 0.11
2.2: 0.08 0.00 0.05
2.4: 0.11 0.00 0.07
2.6: 0.14 0.00 0.09
2.8: 0.24 0.00 0.16
3.0: 0.27 0.00 0.18
3.2: 0.18 0.00 0.12
3.4: 0.14 0.00 0.10
3.6: 0.17 0.00 0.11
3.8: 0.13 0.01 0.08
4.0: 0.15 0.01 0.07
4.2: 0.16 0.01 0.05
4.4: 0.15 0.01 0.04
4.6: 0.17 0.01 0.02
4.8: 0.24 0.02 0.02
5.0: 0.34 0.03 0.03
5.2: 0.43 0.04 0.03
5.4: 0.40 0.04 0.03
5.6: 0.37 0.04 0.03
5.8: 0.32 0.04 0.03
6.0: 0.30 0.03 0.02
6.2: 0.28 0.03 0.02
6.4: 0.26 0.03 0.03
6.6: 0.25 0.03 0.02
6.8: 0.24 0.03 0.03
7.0: 0.23 0.03 0.03
7.2: 0.24 0.03 0.03
7.4: 0.23 0.02 0.03
7.6: 0.21 0.02 0.02
7.8: 0.22 0.03 0.02
8.0: 0.22 0.02 0.02
8.2: 0.24 0.03 0.02
8.4: 0.21 0.02 0.02
8.6: 0.26 0.03 0.03
8.8: 0.29 0.03 0.03
9.0: 0.27 0.03 0.03
9.2: 0.28 0.03 0.03
9.4: 0.22 0.02 0.02

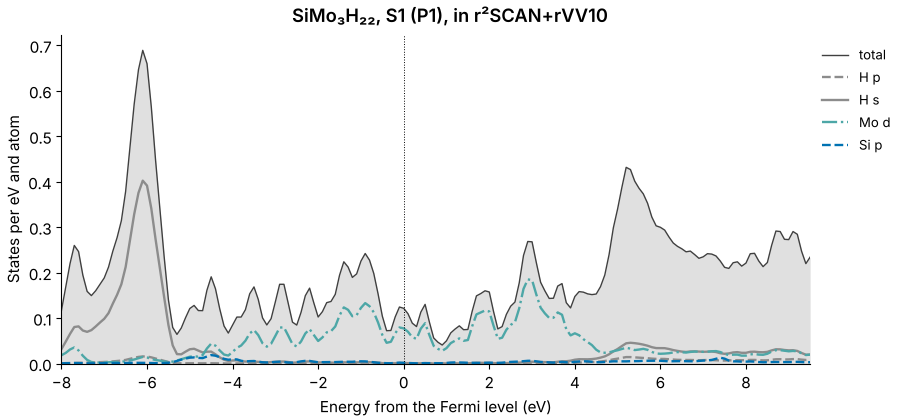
Density of states of S1, smeared by 0.1 eV. It is a metal. No bands along a path were calculated for this cell of 52 atoms.

S104, an ordered state, has 52 atoms in the cell that was calculated.
Its relaxation, from the learned potential's structure, with the volume in Å³/atom, the pressure in GPa, the largest force in eV/Å and the energy in meV/atom above the last step's:
11.649 +0.07 0.442 +0.91
11.492 +0.23 0.428 +0.91
11.552 0.00 0.241 +0.39
11.447 -0.01 0.149 +0.19
11.372 -0.14 0.038 +0.04
11.280 -0.13 0.035 +0.02
11.207 -0.17 0.031 0.00
Relaxed:
P1; a 4.913, b 4.914, c 27.526, α 87.1, β 87.3, γ 61.4
Si 0.121 0.292 0.398
Si 0.621 0.791 0.398
Mo 0.483 0.156 0.323
Mo 0.785 0.458 0.323
Mo 0.125 0.796 0.377
Mo 0.260 0.927 0.473
Mo 0.958 0.625 0.473
Mo 0.618 0.287 0.419
H 0.850 0.468 0.084
H 0.478 0.167 0.130
H 0.120 0.792 0.217
H 0.200 0.884 0.210
H 0.905 0.580 0.075
H 0.550 0.204 0.150
H 0.636 0.272 0.800
H 0.915 0.505 0.722
H 0.210 0.921 0.767
H 0.255 0.981 0.636
H 0.648 0.206 0.674
H 0.866 0.600 0.624
H 0.934 0.646 0.722
H 0.541 0.203 0.791
H 0.312 0.889 0.745
H 0.529 0.281 0.693
H 0.244 0.838 0.633
H 0.967 0.548 0.601
H 0.611 0.310 0.579
H 0.570 0.185 0.576
H 0.956 0.572 0.970
H 0.284 0.810 0.057
H 0.537 0.156 0.023
H 0.853 0.553 0.953
H 0.154 0.931 0.043
H 0.584 0.275 0.015
H 0.959 0.506 0.847
H 0.605 0.180 0.918
H 0.319 0.917 0.873
H 0.554 0.297 0.897
H 0.179 0.896 0.874
H 0.880 0.632 0.828
H 0.338 0.604 0.320
H 0.931 0.011 0.320
H 0.141 0.316 0.283
H 0.101 0.766 0.522
H 0.812 0.072 0.477
H 0.809 0.493 0.198
H 0.103 0.267 0.513
H 0.602 0.767 0.513
H 0.405 0.479 0.477
H 0.861 0.530 0.174
H 0.641 0.317 0.274
H 0.640 0.816 0.283
Mo has 2 or 5 H at 1.85–1.96 Å; H–H contacts of 0.74 Å; Mo–Mo contacts of 2.55–2.77 Å.
By those neighbours, no two Si share an anion; the Mo polyhedra share corners and faces with one another and form sheets. All the bonds between cations and anions together form isolated groups and sheets.

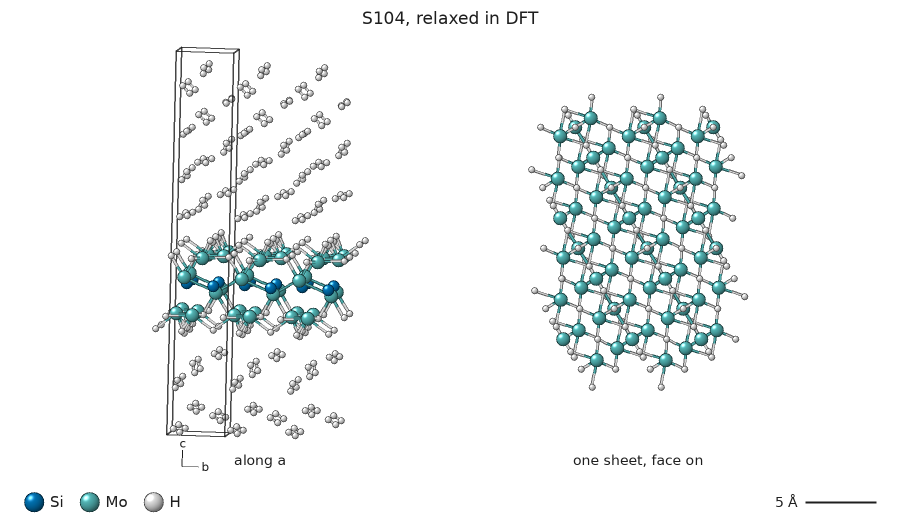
S104, relaxed in DFT, seen along a (left) and as one sheet, face on (right), with its conventional cell outlined.

Volume 11.21 Å³/atom. Energy +2.8 meV/atom above DFT's lowest, where the learned potential had +15.4 above its own lowest of these.
On the final k-mesh, 8×8×2, the largest force is 0.064 eV/Å.
It is a metal, with 0.168 states per eV and atom at the Fermi level, whose weight in the atoms' spheres is 94% Mo d.
The relaxation and the bands in r²SCAN+rVV10 took 6675 s on 16 CPU cores (Intel(R) Xeon(R) Processor @ 2.80GHz).
The density of states per eV and atom, smeared by 0.1 eV, against the energy in eV from the Fermi level. An orbital's share counts only what lies in the atoms' spheres. Energies with no states are left out. Columns: total, H s, Mo d.
-8.0: 0.10 0.02 0.01
-7.8: 0.06 0.01 0.01
-7.6: 0.09 0.02 0.01
-7.4: 0.13 0.04 0.01
-7.2: 0.17 0.06 0.01
-7.0: 0.18 0.08 0.01
-6.8: 0.23 0.10 0.02
-6.6: 0.31 0.14 0.02
-6.4: 0.31 0.15 0.02
-6.2: 0.38 0.19 0.02
-6.0: 0.53 0.29 0.02
-5.8: 0.74 0.43 0.03
-5.6: 0.74 0.39 0.06
-5.4: 0.50 0.23 0.06
-5.2: 0.25 0.11 0.03
-5.0: 0.23 0.06 0.06
-4.8: 0.18 0.03 0.05
-4.6: 0.15 0.02 0.04
-4.4: 0.14 0.02 0.04
-4.2: 0.22 0.03 0.05
-4.0: 0.19 0.02 0.05
-3.8: 0.10 0.01 0.03
-3.6: 0.11 0.01 0.04
-3.4: 0.12 0.00 0.05
-3.2: 0.16 0.01 0.07
-3.0: 0.20 0.01 0.09
-2.8: 0.17 0.01 0.08
-2.6: 0.11 0.00 0.05
-2.4: 0.11 0.00 0.05
-2.2: 0.08 0.00 0.04
-2.0: 0.11 0.00 0.06
-1.8: 0.12 0.00 0.07
-1.6: 0.11 0.00 0.07
-1.4: 0.08 0.00 0.05
-1.2: 0.08 0.00 0.05
-1.0: 0.10 0.00 0.06
-0.8: 0.08 0.00 0.05
-0.6: 0.04 0.00 0.03
-0.4: 0.07 0.00 0.05
-0.2: 0.09 0.00 0.06
0.0: 0.18 0.00 0.12
0.2: 0.19 0.00 0.13
0.4: 0.19 0.00 0.13
0.6: 0.17 0.00 0.12
0.8: 0.15 0.00 0.10
1.0: 0.16 0.00 0.11
1.2: 0.20 0.00 0.13
1.4: 0.14 0.00 0.09
1.6: 0.12 0.00 0.09
1.8: 0.10 0.00 0.08
2.0: 0.13 0.00 0.10
2.2: 0.07 0.00 0.05
2.4: 0.07 0.00 0.05
2.6: 0.13 0.00 0.09
2.8: 0.09 0.00 0.06
3.0: 0.10 0.00 0.07
3.2: 0.08 0.00 0.04
3.4: 0.08 0.00 0.05
3.6: 0.08 0.00 0.04
3.8: 0.11 0.01 0.05
4.0: 0.13 0.01 0.06
4.2: 0.11 0.01 0.05
4.4: 0.10 0.01 0.05
4.6: 0.13 0.01 0.05
4.8: 0.19 0.02 0.05
5.0: 0.33 0.03 0.06
5.2: 0.35 0.04 0.05
5.4: 0.34 0.04 0.03
5.6: 0.34 0.04 0.02
5.8: 0.39 0.04 0.03
6.0: 0.38 0.04 0.03
6.2: 0.33 0.04 0.03
6.4: 0.33 0.04 0.04
6.6: 0.35 0.04 0.04
6.8: 0.30 0.03 0.03
7.0: 0.30 0.03 0.03
7.2: 0.29 0.03 0.03
7.4: 0.28 0.03 0.02
7.6: 0.26 0.02 0.02
7.8: 0.20 0.02 0.02
8.0: 0.23 0.02 0.02
8.2: 0.20 0.02 0.01
8.4: 0.22 0.02 0.02
8.6: 0.24 0.02 0.02
8.8: 0.24 0.02 0.01
9.0: 0.27 0.02 0.02
9.2: 0.27 0.02 0.02

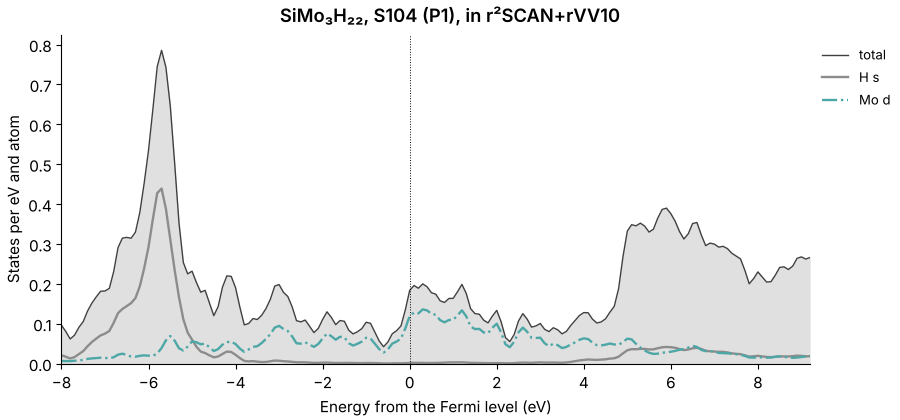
Density of states of S104, smeared by 0.1 eV. It is a metal. No bands along a path were calculated for this cell of 52 atoms.

S2, an ordered state, has 52 atoms in the cell that was calculated.
Its relaxation, from the learned potential's structure, with the volume in Å³/atom, the pressure in GPa, the largest force in eV/Å and the energy in meV/atom above the last step's:
11.463 +0.19 0.127 +0.60
11.295 +0.43 0.149 +0.66
11.384 -0.11 0.049 +0.17
11.383 -0.16 0.015 +0.13
11.334 -0.16 0.028 +0.11
11.334 -0.16 0.084 +0.07
11.168 +0.08 0.066 +0.16
11.337 -0.16 0.030 0.00
Relaxed:
P1; a 2.952, b 5.033, c 39.684, α 90.6, β 90.9, γ 90.0
Si 0.346 0.311 0.105
Si 0.800 0.794 0.894
Mo 0.323 0.261 0.001
Mo 0.810 0.431 0.941
Mo 0.836 0.438 0.058
Mo 0.310 0.928 0.942
Mo 0.336 0.941 0.058
Mo 0.822 0.761 0.998
H 0.830 0.093 0.031
H 0.305 0.255 0.919
H 0.316 0.588 0.969
H 0.841 0.769 0.081
H 0.800 0.470 0.894
H 0.329 0.605 0.029
H 0.346 0.988 0.105
H 0.816 0.100 0.971
H 0.697 0.187 0.676
H 0.409 0.753 0.398
H 0.656 0.665 0.569
H 0.908 0.283 0.453
H 0.336 0.161 0.516
H 0.828 0.273 0.688
H 0.263 0.842 0.408
H 0.188 0.246 0.527
H 0.755 0.325 0.439
H 0.510 0.768 0.561
H 0.717 0.241 0.369
H 0.048 0.271 0.607
H 0.818 0.335 0.766
H 0.079 0.747 0.316
H 0.296 0.693 0.649
H 0.765 0.840 0.249
H 0.645 0.249 0.292
H 0.300 0.690 0.724
H 0.205 0.297 0.831
H 0.199 0.834 0.328
H 0.409 0.756 0.635
H 0.920 0.875 0.168
H 0.667 0.219 0.763
H 0.332 0.332 0.204
H 0.336 0.776 0.804
H 0.902 0.745 0.238
H 0.196 0.796 0.789
H 0.528 0.334 0.279
H 0.149 0.796 0.717
H 0.798 0.768 0.158
H 0.912 0.175 0.597
H 0.201 0.250 0.216
H 0.354 0.283 0.846
H 0.852 0.345 0.360
H 0.791 0.815 0.857
H 0.355 0.341 0.142
Si has 2 H at 1.49–1.63 Å; Mo has 4 or 6 H at 1.87–2.11 Å; H–H contacts of 0.74–0.75 Å; Si–Mo contacts of 2.48 Å; Mo–Mo contacts of 2.80–2.92 Å.
By those neighbours, no two Si share an anion; the Mo polyhedra share corners and edges with one another and form sheets. All the bonds between cations and anions together form isolated groups and sheets.

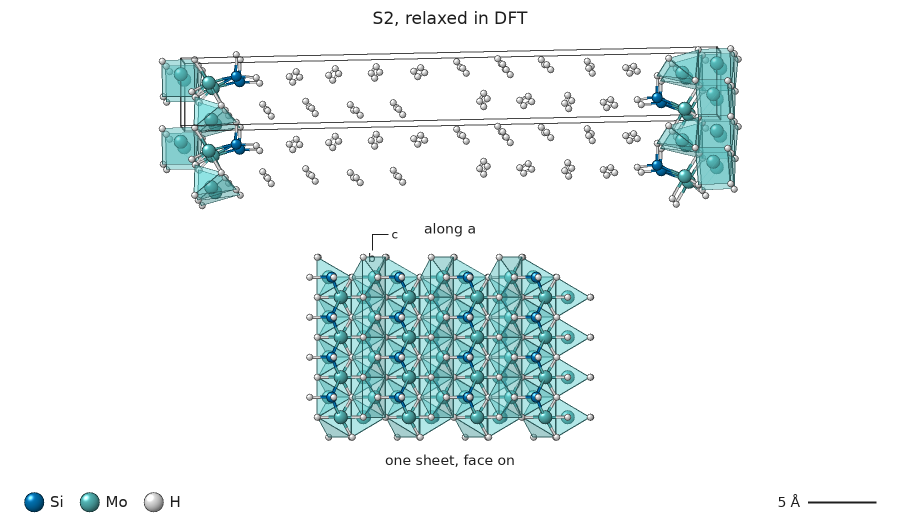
S2, relaxed in DFT, seen along a (above) and as one sheet, face on (below), with its conventional cell outlined. Polyhedra are drawn round Mo where four to nine neighbours enclose it.

Volume 11.34 Å³/atom. Energy +0.6 meV/atom above DFT's lowest, where the learned potential had +0.4 above its own lowest of these.
On the final k-mesh, 11×7×1, the largest force is 0.029 eV/Å.
It is a metal, with 0.110 states per eV and atom at the Fermi level, whose weight in the atoms' spheres is 92% Mo d.
The relaxation and the bands in r²SCAN+rVV10 took 12282 s on 16 CPU cores (AMD EPYC).
The density of states per eV and atom, smeared by 0.1 eV, against the energy in eV from the Fermi level. An orbital's share counts only what lies in the atoms' spheres. Energies with no states are left out. Columns: total, H s, Mo d.
-8.0: 0.11 0.03 0.02
-7.8: 0.21 0.06 0.03
-7.6: 0.23 0.08 0.03
-7.4: 0.15 0.07 0.01
-7.2: 0.16 0.08 0.00
-7.0: 0.21 0.11 0.00
-6.8: 0.26 0.14 0.00
-6.6: 0.35 0.20 0.00
-6.4: 0.52 0.30 0.01
-6.2: 0.67 0.39 0.01
-6.0: 0.66 0.39 0.01
-5.8: 0.42 0.26 0.01
-5.6: 0.17 0.11 0.00
-5.4: 0.06 0.03 0.00
-5.2: 0.08 0.02 0.01
-5.0: 0.12 0.03 0.01
-4.8: 0.11 0.03 0.01
-4.6: 0.16 0.03 0.03
-4.4: 0.16 0.02 0.04
-4.2: 0.08 0.01 0.02
-4.0: 0.09 0.01 0.03
-3.8: 0.10 0.01 0.04
-3.6: 0.16 0.00 0.07
-3.4: 0.14 0.00 0.06
-3.2: 0.09 0.00 0.04
-3.0: 0.14 0.00 0.06
-2.8: 0.17 0.00 0.08
-2.6: 0.09 0.00 0.04
-2.4: 0.11 0.00 0.05
-2.2: 0.17 0.00 0.08
-2.0: 0.10 0.00 0.05
-1.8: 0.14 0.00 0.07
-1.6: 0.15 0.00 0.08
-1.4: 0.23 0.00 0.12
-1.2: 0.19 0.00 0.10
-1.0: 0.23 0.00 0.13
-0.8: 0.23 0.00 0.13
-0.6: 0.15 0.00 0.09
-0.4: 0.07 0.00 0.05
-0.2: 0.11 0.00 0.07
0.0: 0.11 0.00 0.07
0.2: 0.09 0.00 0.06
0.4: 0.11 0.00 0.07
0.6: 0.09 0.00 0.06
0.8: 0.05 0.00 0.03
1.0: 0.05 0.00 0.03
1.2: 0.08 0.00 0.05
1.4: 0.08 0.00 0.05
1.6: 0.12 0.00 0.08
1.8: 0.15 0.00 0.11
2.0: 0.16 0.00 0.12
2.2: 0.08 0.00 0.05
2.4: 0.11 0.00 0.08
2.6: 0.13 0.00 0.09
2.8: 0.23 0.00 0.16
3.0: 0.27 0.00 0.19
3.2: 0.18 0.00 0.12
3.4: 0.15 0.00 0.10
3.6: 0.17 0.00 0.11
3.8: 0.14 0.01 0.08
4.0: 0.15 0.01 0.07
4.2: 0.16 0.01 0.05
4.4: 0.16 0.01 0.04
4.6: 0.18 0.01 0.03
4.8: 0.25 0.02 0.02
5.0: 0.36 0.03 0.03
5.2: 0.44 0.05 0.03
5.4: 0.43 0.05 0.03
5.6: 0.35 0.04 0.03
5.8: 0.32 0.04 0.02
6.0: 0.31 0.03 0.02
6.2: 0.28 0.03 0.02
6.4: 0.26 0.03 0.02
6.6: 0.26 0.03 0.02
6.8: 0.29 0.03 0.03
7.0: 0.25 0.03 0.03
7.2: 0.26 0.03 0.03
7.4: 0.26 0.03 0.03
7.6: 0.20 0.02 0.02
7.8: 0.22 0.02 0.02
8.0: 0.21 0.02 0.02
8.2: 0.23 0.02 0.02
8.4: 0.25 0.03 0.02
8.6: 0.26 0.03 0.03
8.8: 0.26 0.03 0.03
9.0: 0.28 0.03 0.03
9.2: 0.29 0.03 0.03

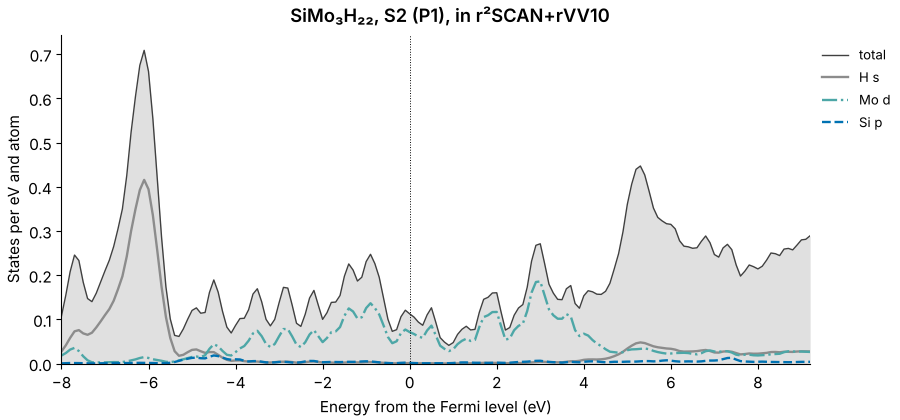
Density of states of S2, smeared by 0.1 eV. It is a metal. No bands along a path were calculated for this cell of 52 atoms.

S3, an ordered state, has 52 atoms in the cell that was calculated.
Its relaxation, from the learned potential's structure, with the volume in Å³/atom, the pressure in GPa, the largest force in eV/Å and the energy in meV/atom above the last step's:
10.883 +0.18 0.186 +0.62
10.725 +0.42 0.185 +0.61
10.747 -0.14 0.060 +0.17
10.726 -0.16 0.024 +0.13
10.650 -0.16 0.035 +0.11
10.650 -0.16 0.123 +0.07
10.495 +0.10 0.134 +0.13
10.633 -0.16 0.025 0.00
Relaxed:
P1; a 2.930, b 5.051, c 37.369, α 90.0, β 90.7, γ 90.0
Si 0.818 0.919 0.883
Si 0.852 0.921 0.109
Mo 0.835 0.888 0.996
Mo 0.845 0.563 0.058
Mo 0.325 0.059 0.934
Mo 0.345 0.060 0.058
Mo 0.825 0.563 0.934
Mo 0.335 0.395 0.996
H 0.330 0.728 0.964
H 0.348 0.390 0.082
H 0.340 0.728 0.029
H 0.321 0.390 0.910
H 0.852 0.599 0.108
H 0.830 0.221 0.964
H 0.817 0.598 0.884
H 0.840 0.221 0.028
H 0.615 0.373 0.336
H 0.014 0.377 0.590
H 0.475 0.873 0.448
H 0.427 0.880 0.533
H 0.910 0.376 0.506
H 0.480 0.468 0.325
H 0.148 0.472 0.579
H 0.021 0.453 0.491
H 0.546 0.954 0.547
H 0.611 0.967 0.459
H 0.729 0.873 0.619
H 0.042 0.468 0.411
H 0.793 0.394 0.251
H 0.433 0.381 0.676
H 0.008 0.881 0.365
H 0.874 0.468 0.745
H 0.825 0.880 0.698
H 0.076 0.873 0.285
H 0.443 0.407 0.175
H 0.299 0.464 0.663
H 0.892 0.959 0.379
H 0.234 0.471 0.819
H 0.935 0.467 0.238
H 0.264 0.962 0.785
H 0.317 0.914 0.204
H 0.731 0.379 0.756
H 0.446 0.937 0.221
H 0.958 0.964 0.711
H 0.210 0.974 0.296
H 0.358 0.377 0.831
H 0.182 0.369 0.421
H 0.406 0.883 0.773
H 0.294 0.432 0.159
H 0.591 0.975 0.628
H 0.858 0.944 0.149
H 0.811 0.943 0.844
Si has 2 H at 1.49–1.62 Å; Mo has 4 or 6 H at 1.89–2.08 Å; H–H contacts of 0.74–0.75 Å; Si–Mo contacts of 2.49 Å; Mo–Mo contacts of 2.83–2.90 Å.
By those neighbours, no two Si share an anion; the Mo polyhedra share corners and edges with one another and form sheets. All the bonds between cations and anions together form isolated groups and sheets.

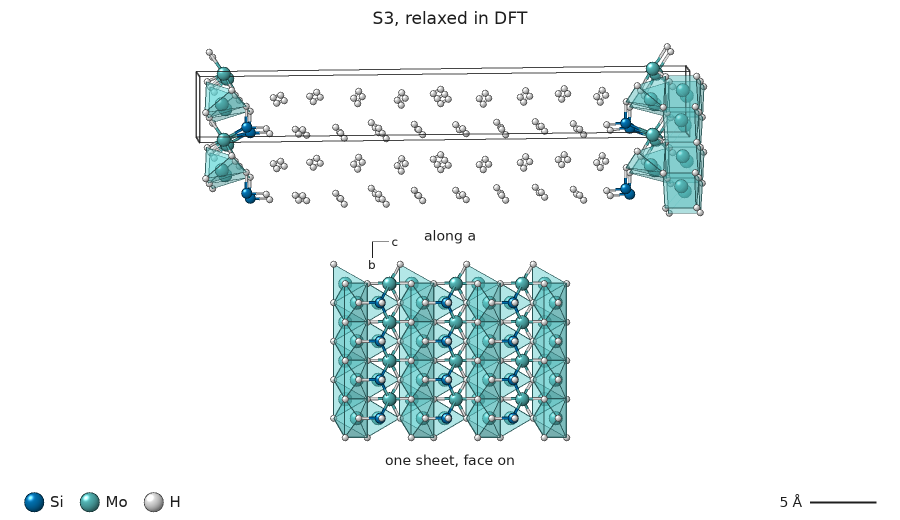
S3, relaxed in DFT, seen along a (above) and as one sheet, face on (below), with its conventional cell outlined. Polyhedra are drawn round Mo where four to nine neighbours enclose it.

Volume 10.63 Å³/atom. Energy +0.4 meV/atom above DFT's lowest, where the learned potential had +0.6 above its own lowest of these.
On the final k-mesh, 11×7×1, the largest force is 0.025 eV/Å.
It is a metal, with 0.111 states per eV and atom at the Fermi level, whose weight in the atoms' spheres is 93% Mo d.
The relaxation and the bands in r²SCAN+rVV10 took 12102 s on 16 CPU cores (AMD EPYC).
The density of states per eV and atom, smeared by 0.1 eV, against the energy in eV from the Fermi level. An orbital's share counts only what lies in the atoms' spheres. Energies with no states are left out. Columns: total, H s, Mo d.
-8.0: 0.11 0.03 0.02
-7.8: 0.18 0.06 0.03
-7.6: 0.24 0.08 0.03
-7.4: 0.18 0.07 0.01
-7.2: 0.15 0.08 0.00
-7.0: 0.19 0.10 0.00
-6.8: 0.23 0.12 0.00
-6.6: 0.32 0.18 0.00
-6.4: 0.46 0.26 0.01
-6.2: 0.63 0.37 0.01
-6.0: 0.66 0.39 0.01
-5.8: 0.47 0.29 0.01
-5.6: 0.25 0.15 0.00
-5.4: 0.10 0.05 0.01
-5.2: 0.08 0.02 0.01
-5.0: 0.14 0.03 0.02
-4.8: 0.13 0.03 0.02
-4.6: 0.10 0.02 0.02
-4.4: 0.14 0.02 0.03
-4.2: 0.14 0.02 0.04
-4.0: 0.09 0.01 0.03
-3.8: 0.09 0.01 0.03
-3.6: 0.12 0.00 0.05
-3.4: 0.18 0.01 0.08
-3.2: 0.09 0.00 0.04
-3.0: 0.08 0.00 0.04
-2.8: 0.14 0.00 0.06
-2.6: 0.18 0.01 0.08
-2.4: 0.14 0.00 0.06
-2.2: 0.11 0.00 0.05
-2.0: 0.10 0.00 0.05
-1.8: 0.13 0.00 0.07
-1.6: 0.20 0.00 0.10
-1.4: 0.20 0.00 0.11
-1.2: 0.17 0.00 0.10
-1.0: 0.21 0.00 0.12
-0.8: 0.21 0.00 0.12
-0.6: 0.17 0.00 0.10
-0.4: 0.10 0.00 0.06
-0.2: 0.09 0.00 0.06
0.0: 0.11 0.00 0.07
0.2: 0.12 0.00 0.08
0.4: 0.10 0.00 0.07
0.6: 0.08 0.00 0.06
0.8: 0.05 0.00 0.03
1.0: 0.04 0.00 0.03
1.2: 0.08 0.00 0.05
1.4: 0.09 0.00 0.06
1.6: 0.14 0.00 0.10
1.8: 0.14 0.00 0.10
2.0: 0.11 0.00 0.08
2.2: 0.08 0.00 0.06
2.4: 0.10 0.00 0.07
2.6: 0.18 0.00 0.12
2.8: 0.24 0.00 0.17
3.0: 0.24 0.00 0.17
3.2: 0.20 0.00 0.14
3.4: 0.17 0.00 0.12
3.6: 0.16 0.00 0.10
3.8: 0.13 0.01 0.08
4.0: 0.14 0.01 0.07
4.2: 0.12 0.01 0.04
4.4: 0.14 0.01 0.03
4.6: 0.21 0.01 0.04
4.8: 0.27 0.02 0.04
5.0: 0.28 0.03 0.02
5.2: 0.39 0.04 0.03
5.4: 0.44 0.05 0.03
5.6: 0.37 0.04 0.02
5.8: 0.32 0.04 0.02
6.0: 0.32 0.04 0.03
6.2: 0.30 0.03 0.02
6.4: 0.26 0.03 0.02
6.6: 0.25 0.03 0.02
6.8: 0.23 0.03 0.02
7.0: 0.23 0.03 0.03
7.2: 0.25 0.03 0.03
7.4: 0.24 0.02 0.03
7.6: 0.19 0.02 0.02
7.8: 0.21 0.02 0.02
8.0: 0.21 0.02 0.02
8.2: 0.24 0.03 0.02
8.4: 0.22 0.02 0.02
8.6: 0.25 0.03 0.02
8.8: 0.28 0.03 0.03
9.0: 0.29 0.03 0.03
9.2: 0.25 0.02 0.02
9.4: 0.25 0.02 0.02

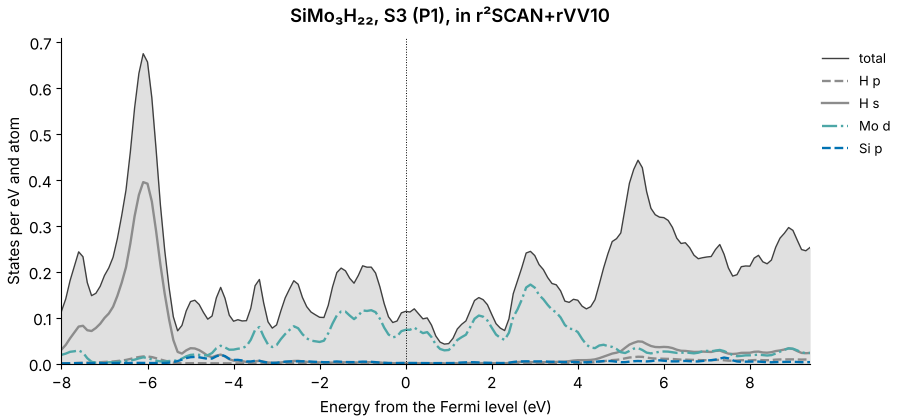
Density of states of S3, smeared by 0.1 eV. It is a metal. No bands along a path were calculated for this cell of 52 atoms.

S36, an ordered state, has 52 atoms in the cell that was calculated.
Relaxed:
P1; a 4.061, b 4.062, c 38.693, α 87.9, β 87.2, γ 90.0
Si 0.586 0.318 0.094
Si 0.170 0.884 0.908
Mo 0.629 0.352 0.998
Mo 0.152 0.370 0.948
Mo 0.604 0.832 0.054
Mo 0.652 0.870 0.948
Mo 0.104 0.332 0.054
Mo 0.126 0.850 0.004
H 0.128 0.351 0.001
H 0.628 0.851 0.001
H 0.654 0.371 0.944
H 0.082 0.316 0.099
H 0.674 0.887 0.903
H 0.102 0.831 0.058
H 0.584 0.818 0.099
H 0.172 0.383 0.903
H 0.814 0.510 0.679
H 0.491 0.107 0.461
H 0.313 0.930 0.545
H 0.023 0.548 0.411
H 0.961 0.460 0.498
H 0.829 0.387 0.665
H 0.362 0.002 0.454
H 0.829 0.577 0.504
H 0.883 0.632 0.420
H 0.436 0.066 0.543
H 0.410 0.096 0.367
H 0.803 0.544 0.590
H 0.720 0.345 0.754
H 0.924 0.699 0.335
H 0.310 0.888 0.635
H 0.098 0.720 0.238
H 0.576 0.232 0.293
H 0.306 0.869 0.722
H 0.745 0.468 0.850
H 0.063 0.641 0.324
H 0.368 0.027 0.623
H 0.120 0.771 0.148
H 0.796 0.479 0.763
H 0.488 0.255 0.196
H 0.277 0.830 0.803
H 0.958 0.762 0.250
H 0.639 0.333 0.844
H 0.444 0.181 0.281
H 0.286 0.004 0.708
H 0.989 0.831 0.160
H 0.904 0.410 0.582
H 0.607 0.280 0.210
H 0.181 0.969 0.795
H 0.539 0.162 0.378
H 0.188 0.896 0.870
H 0.567 0.305 0.132
Si has 1 H at 1.48 Å; Mo has 4 or 5 H at 1.74–2.07 Å; H–H contacts of 0.74–0.75 Å; Mo–Mo contacts of 2.79–2.88 Å.
By those neighbours, no two Si share an anion; the Mo polyhedra share corners and edges with one another and form sheets. All the bonds between cations and anions together form isolated groups and sheets.
Volume 12.25 Å³/atom. Energy +8.2 meV/atom above DFT's lowest, where the learned potential had +12.0 above its own lowest of these.
On the final k-mesh, 8×8×1, the largest force is 0.068 eV/Å.
It is a metal, with 0.066 states per eV and atom at the Fermi level, whose weight in the atoms' spheres is 86% Mo d, 5% Mo p and 3% Si p.
The relaxation and the bands in r²SCAN+rVV10 took 5063 s on 16 CPU cores (AMD EPYC).

S38, an ordered state, has 52 atoms in the cell that was calculated.
Its relaxation, from the learned potential's structure, with the volume in Å³/atom, the pressure in GPa, the largest force in eV/Å and the energy in meV/atom above the last step's:
11.505 +0.01 0.329 +0.91
11.340 +0.20 0.302 +0.87
11.571 -0.28 0.463 +1.26
11.263 +0.15 0.160 +0.45
11.207 -0.08 0.173 +0.22
11.119 -0.14 0.090 +0.11
11.062 -0.12 0.041 +0.06
10.941 -0.13 0.058 +0.03
10.905 -0.18 0.053 +0.02
10.838 -0.21 0.059 0.00
10.823 -0.17 0.029 -0.01
10.823 -0.17 0.088 +0.03
10.675 +0.05 0.084 +0.11
10.862 -0.20 0.119 +0.01
10.886 -0.19 0.091 +0.02
10.887 -0.18 0.019 0.00
Relaxed:
P1; a 3.114, b 5.049, c 37.887, α 88.1, β 87.7, γ 72.0
Si 0.725 0.146 0.412
Si 0.138 0.215 0.520
Mo 0.230 0.971 0.582
Mo 0.558 0.419 0.475
Mo 0.515 0.420 0.562
Mo 0.011 0.572 0.412
Mo 0.846 0.801 0.519
Mo 0.292 0.966 0.459
H 0.031 0.376 0.667
H 0.334 0.938 0.326
H 0.467 0.402 0.726
H 0.688 0.456 0.306
H 0.897 0.366 0.903
H 0.364 0.373 0.144
H 0.392 0.627 0.603
H 0.342 0.084 0.327
H 0.240 0.820 0.850
H 0.455 0.915 0.186
H 0.305 0.508 0.968
H 0.722 0.960 0.610
H 0.539 0.502 0.290
H 0.839 0.759 0.767
H 0.124 0.448 0.215
H 0.209 0.930 0.863
H 0.614 0.834 0.173
H 0.712 0.849 0.782
H 0.297 0.358 0.227
H 0.992 0.446 0.889
H 0.257 0.482 0.131
H 0.465 0.429 0.982
H 0.036 0.349 0.592
H 0.488 0.642 0.389
H 0.894 0.504 0.657
H 0.867 0.890 0.382
H 0.624 0.991 0.942
H 0.787 0.484 0.064
H 0.530 0.295 0.740
H 0.923 0.695 0.468
H 0.579 0.299 0.824
H 0.003 0.938 0.092
H 0.122 0.946 0.007
H 0.852 0.740 0.568
H 0.086 0.463 0.370
H 0.185 0.863 0.687
H 0.946 0.986 0.264
H 0.413 0.385 0.811
H 0.094 0.012 0.105
H 0.280 0.926 0.701
H 0.900 0.889 0.251
H 0.697 0.884 0.928
H 0.842 0.573 0.049
H 0.102 0.050 0.021
Si has 0 or 1 H at 1.68 Å; Mo has 2 to 6 H at 1.70–2.20 Å (uncounted ones from 2.21); H–H contacts of 0.74 Å; Si–Mo contacts of 2.46–2.52 Å; Mo–Mo contacts of 2.68–2.92 Å.
By those neighbours, no two Si share an anion; the Mo polyhedra share corners, edges and faces with one another and form chains and sheets. All the bonds between cations and anions together form isolated groups, chains and sheets.

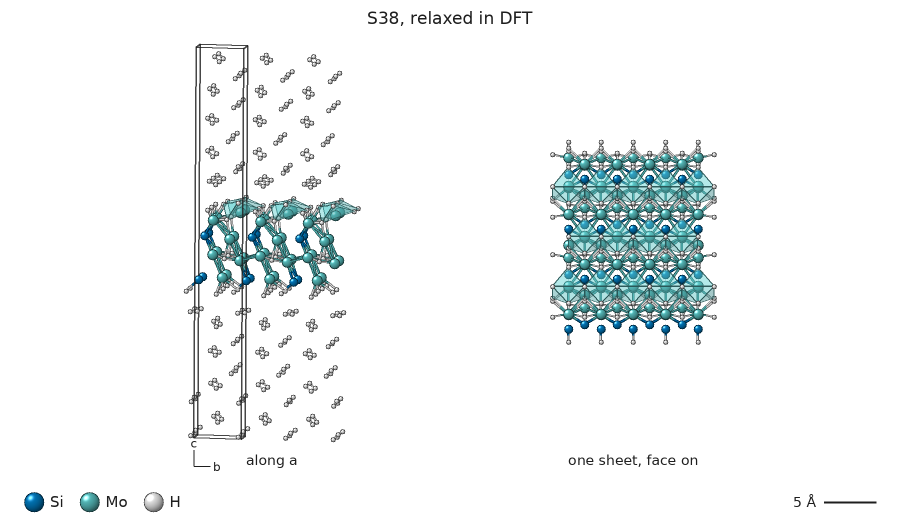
S38, relaxed in DFT, seen along a (left) and as one sheet, face on (right), with its conventional cell outlined. Polyhedra are drawn round Mo where four to nine neighbours enclose it.

Volume 10.89 Å³/atom. Energy +2.8 meV/atom above DFT's lowest, where the learned potential had +12.3 above its own lowest of these.
On the final k-mesh, 11×7×1, the largest force is 0.018 eV/Å.
It is a metal, with 0.087 states per eV and atom at the Fermi level, whose weight in the atoms' spheres is 93% Mo d.
The relaxation and the bands in r²SCAN+rVV10 took 19622 s on 16 CPU cores (AMD EPYC).
The density of states per eV and atom, smeared by 0.1 eV, against the energy in eV from the Fermi level. An orbital's share counts only what lies in the atoms' spheres. Energies with no states are left out. Columns: total, H s, Mo d.
-8.0: 0.04 0.01 0.00
-7.8: 0.03 0.01 0.00
-7.6: 0.06 0.02 0.01
-7.4: 0.06 0.02 0.01
-7.2: 0.08 0.04 0.00
-7.0: 0.12 0.06 0.00
-6.8: 0.18 0.08 0.01
-6.6: 0.24 0.10 0.02
-6.4: 0.27 0.12 0.02
-6.2: 0.32 0.16 0.01
-6.0: 0.39 0.21 0.01
-5.8: 0.49 0.27 0.01
-5.6: 0.61 0.34 0.02
-5.4: 0.70 0.39 0.03
-5.2: 0.64 0.35 0.04
-5.0: 0.35 0.14 0.05
-4.8: 0.17 0.03 0.05
-4.6: 0.13 0.02 0.04
-4.4: 0.11 0.01 0.03
-4.2: 0.13 0.01 0.04
-4.0: 0.13 0.01 0.05
-3.8: 0.11 0.01 0.04
-3.6: 0.11 0.01 0.04
-3.4: 0.13 0.01 0.05
-3.2: 0.20 0.01 0.08
-3.0: 0.20 0.01 0.09
-2.8: 0.17 0.01 0.07
-2.6: 0.14 0.00 0.07
-2.4: 0.15 0.00 0.07
-2.2: 0.16 0.00 0.08
-2.0: 0.13 0.00 0.06
-1.8: 0.15 0.00 0.08
-1.6: 0.16 0.00 0.09
-1.4: 0.10 0.00 0.06
-1.2: 0.10 0.00 0.06
-1.0: 0.13 0.00 0.08
-0.8: 0.14 0.00 0.08
-0.6: 0.11 0.00 0.07
-0.4: 0.07 0.00 0.04
-0.2: 0.06 0.00 0.04
0.0: 0.09 0.00 0.06
0.2: 0.10 0.00 0.07
0.4: 0.13 0.00 0.08
0.6: 0.13 0.00 0.09
0.8: 0.11 0.00 0.07
1.0: 0.16 0.00 0.11
1.2: 0.16 0.00 0.11
1.4: 0.14 0.00 0.09
1.6: 0.15 0.00 0.11
1.8: 0.15 0.00 0.10
2.0: 0.15 0.00 0.10
2.2: 0.17 0.00 0.11
2.4: 0.14 0.00 0.09
2.6: 0.14 0.00 0.10
2.8: 0.13 0.00 0.09
3.0: 0.14 0.00 0.09
3.2: 0.11 0.00 0.08
3.4: 0.09 0.00 0.06
3.6: 0.09 0.00 0.05
3.8: 0.06 0.00 0.03
4.0: 0.08 0.00 0.04
4.2: 0.09 0.01 0.04
4.4: 0.08 0.01 0.03
4.6: 0.12 0.01 0.04
4.8: 0.12 0.01 0.03
5.0: 0.16 0.02 0.03
5.2: 0.24 0.02 0.04
5.4: 0.30 0.03 0.04
5.6: 0.31 0.03 0.03
5.8: 0.38 0.04 0.04
6.0: 0.42 0.05 0.04
6.2: 0.43 0.05 0.04
6.4: 0.39 0.05 0.04
6.6: 0.32 0.04 0.03
6.8: 0.29 0.03 0.03
7.0: 0.27 0.03 0.03
7.2: 0.25 0.03 0.02
7.4: 0.26 0.03 0.02
7.6: 0.26 0.03 0.02
7.8: 0.27 0.03 0.02
8.0: 0.24 0.02 0.03
8.2: 0.23 0.02 0.02
8.4: 0.25 0.02 0.02
8.6: 0.24 0.02 0.02
8.8: 0.21 0.02 0.02
9.0: 0.23 0.02 0.02
9.2: 0.22 0.02 0.02
9.4: 0.24 0.02 0.02
9.6: 0.26 0.02 0.02

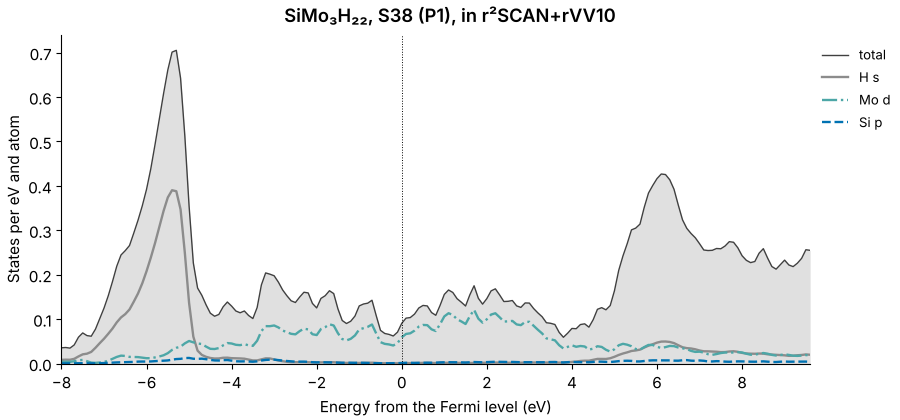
Density of states of S38, smeared by 0.1 eV. It is a metal. No bands along a path were calculated for this cell of 52 atoms.

S4, an ordered state, has 52 atoms in the cell that was calculated.
Its relaxation, from the learned potential's structure, with the volume in Å³/atom, the pressure in GPa, the largest force in eV/Å and the energy in meV/atom above the last step's:
11.131 +0.18 0.185 +0.65
10.969 +0.42 0.185 +0.66
11.013 -0.14 0.065 +0.22
11.000 -0.17 0.019 +0.19
10.896 -0.13 0.055 +0.17
10.910 -0.16 0.043 +0.14
10.910 -0.17 0.014 +0.12
10.910 -0.18 0.104 +0.06
10.751 +0.07 0.115 +0.11
10.875 -0.15 0.039 0.00
Relaxed:
P1; a 2.931, b 5.047, c 38.253, α 90.2, β 92.0, γ 90.0
Si 0.228 0.164 0.114
Si 0.128 0.158 0.893
Mo 0.178 0.193 0.004
Mo 0.151 0.516 0.943
Mo 0.706 0.023 0.064
Mo 0.651 0.020 0.943
Mo 0.206 0.520 0.064
Mo 0.678 0.687 0.004
H 0.693 0.354 0.035
H 0.640 0.688 0.919
H 0.664 0.352 0.972
H 0.717 0.694 0.088
H 0.129 0.479 0.894
H 0.192 0.861 0.035
H 0.228 0.485 0.113
H 0.164 0.859 0.973
H 0.997 0.847 0.661
H 0.425 0.836 0.411
H 0.963 0.360 0.546
H 0.853 0.339 0.465
H 0.355 0.848 0.492
H 0.870 0.758 0.672
H 0.567 0.742 0.421
H 0.476 0.774 0.506
H 0.961 0.268 0.451
H 0.092 0.261 0.536
H 0.146 0.331 0.382
H 0.594 0.763 0.587
H 0.975 0.634 0.756
H 0.742 0.809 0.329
H 0.360 0.344 0.631
H 0.931 0.684 0.260
H 0.163 0.296 0.304
H 0.438 0.337 0.711
H 0.679 0.627 0.829
H 0.634 0.727 0.342
H 0.235 0.274 0.616
H 0.696 0.613 0.178
H 0.140 0.735 0.763
H 0.335 0.179 0.215
H 0.505 0.162 0.799
H 0.787 0.777 0.250
H 0.628 0.176 0.782
H 0.253 0.204 0.291
H 0.589 0.233 0.704
H 0.815 0.718 0.168
H 0.720 0.858 0.576
H 0.473 0.266 0.227
H 0.550 0.686 0.843
H 0.005 0.227 0.373
H 0.110 0.133 0.855
H 0.245 0.140 0.153
Si has 2 H at 1.49–1.62 Å; Mo has 4 or 6 H at 1.89–2.08 Å; H–H contacts of 0.74–0.75 Å; Si–Mo contacts of 2.49 Å; Mo–Mo contacts of 2.83–2.90 Å.
By those neighbours, no two Si share an anion; the Mo polyhedra share corners and edges with one another and form sheets. All the bonds between cations and anions together form isolated groups and sheets.

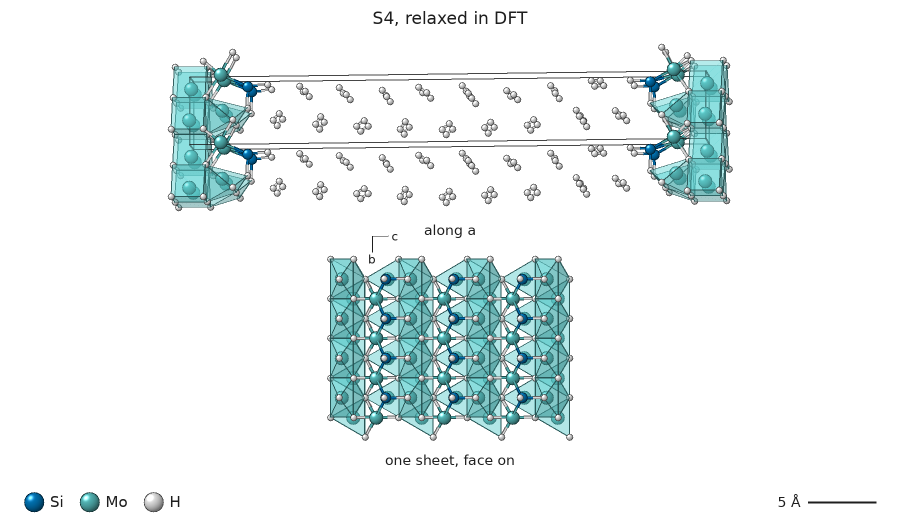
S4, relaxed in DFT, seen along a (above) and as one sheet, face on (below), with its conventional cell outlined. Polyhedra are drawn round Mo where four to nine neighbours enclose it.

Volume 10.88 Å³/atom. Energy +0.8 meV/atom above DFT's lowest, where the learned potential had +0.8 above its own lowest of these.
On the final k-mesh, 11×7×1, the largest force is 0.039 eV/Å.
It is a metal, with 0.111 states per eV and atom at the Fermi level, whose weight in the atoms' spheres is 93% Mo d.
The relaxation and the bands in r²SCAN+rVV10 took 14258 s on 16 CPU cores (AMD EPYC).
The density of states per eV and atom, smeared by 0.1 eV, against the energy in eV from the Fermi level. An orbital's share counts only what lies in the atoms' spheres. Energies with no states are left out. Columns: total, H s, Mo d.
-8.0: 0.11 0.03 0.02
-7.8: 0.17 0.05 0.03
-7.6: 0.24 0.08 0.03
-7.4: 0.17 0.07 0.01
-7.2: 0.15 0.08 0.00
-7.0: 0.20 0.10 0.00
-6.8: 0.24 0.13 0.00
-6.6: 0.33 0.18 0.00
-6.4: 0.45 0.25 0.01
-6.2: 0.63 0.37 0.01
-6.0: 0.67 0.40 0.01
-5.8: 0.48 0.30 0.01
-5.6: 0.24 0.15 0.00
-5.4: 0.10 0.05 0.01
-5.2: 0.08 0.02 0.01
-5.0: 0.13 0.03 0.02
-4.8: 0.13 0.03 0.02
-4.6: 0.10 0.02 0.02
-4.4: 0.14 0.02 0.03
-4.2: 0.14 0.02 0.04
-4.0: 0.09 0.01 0.03
-3.8: 0.09 0.01 0.03
-3.6: 0.12 0.00 0.05
-3.4: 0.18 0.01 0.08
-3.2: 0.09 0.00 0.04
-3.0: 0.08 0.00 0.04
-2.8: 0.14 0.00 0.06
-2.6: 0.18 0.01 0.08
-2.4: 0.14 0.00 0.06
-2.2: 0.11 0.00 0.05
-2.0: 0.10 0.00 0.05
-1.8: 0.13 0.00 0.07
-1.6: 0.20 0.00 0.11
-1.4: 0.20 0.00 0.11
-1.2: 0.17 0.00 0.10
-1.0: 0.21 0.00 0.12
-0.8: 0.21 0.00 0.12
-0.6: 0.17 0.00 0.10
-0.4: 0.10 0.00 0.06
-0.2: 0.09 0.00 0.06
0.0: 0.11 0.00 0.07
0.2: 0.12 0.00 0.08
0.4: 0.10 0.00 0.07
0.6: 0.08 0.00 0.06
0.8: 0.05 0.00 0.03
1.0: 0.04 0.00 0.03
1.2: 0.08 0.00 0.05
1.4: 0.09 0.00 0.06
1.6: 0.14 0.00 0.10
1.8: 0.14 0.00 0.10
2.0: 0.11 0.00 0.08
2.2: 0.08 0.00 0.06
2.4: 0.10 0.00 0.07
2.6: 0.18 0.00 0.12
2.8: 0.24 0.00 0.16
3.0: 0.24 0.00 0.17
3.2: 0.20 0.00 0.14
3.4: 0.18 0.00 0.12
3.6: 0.16 0.00 0.10
3.8: 0.13 0.01 0.08
4.0: 0.14 0.01 0.07
4.2: 0.13 0.01 0.04
4.4: 0.14 0.01 0.03
4.6: 0.20 0.01 0.04
4.8: 0.25 0.02 0.03
5.0: 0.30 0.03 0.03
5.2: 0.39 0.04 0.03
5.4: 0.44 0.05 0.03
5.6: 0.36 0.04 0.02
5.8: 0.35 0.04 0.02
6.0: 0.33 0.04 0.03
6.2: 0.30 0.03 0.02
6.4: 0.27 0.03 0.02
6.6: 0.24 0.03 0.02
6.8: 0.25 0.03 0.03
7.0: 0.26 0.03 0.03
7.2: 0.24 0.03 0.03
7.4: 0.25 0.03 0.03
7.6: 0.20 0.02 0.02
7.8: 0.22 0.02 0.02
8.0: 0.22 0.02 0.02
8.2: 0.24 0.03 0.02
8.4: 0.21 0.02 0.02
8.6: 0.25 0.03 0.02
8.8: 0.30 0.03 0.03
9.0: 0.29 0.03 0.03
9.2: 0.25 0.02 0.02
9.4: 0.24 0.02 0.02

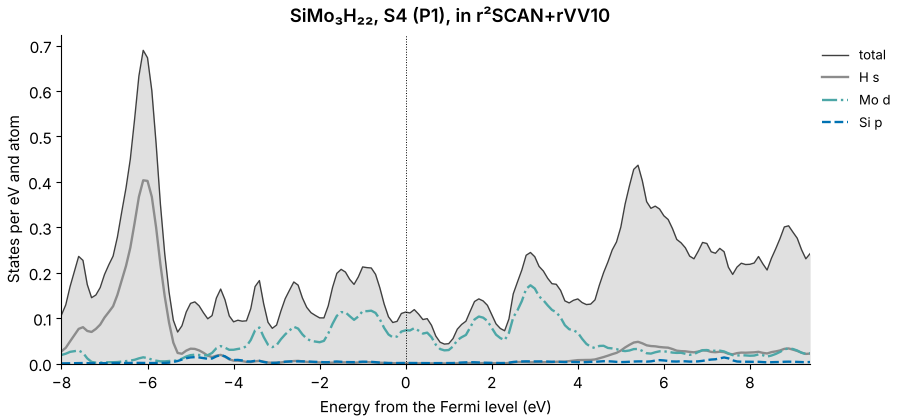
Density of states of S4, smeared by 0.1 eV. It is a metal. No bands along a path were calculated for this cell of 52 atoms.

S5, an ordered state, has 52 atoms in the cell that was calculated.
Its relaxation, from the learned potential's structure, with the volume in Å³/atom, the pressure in GPa, the largest force in eV/Å and the energy in meV/atom above the last step's:
11.431 +0.18 0.188 +0.64
11.264 +0.42 0.192 +0.66
11.321 -0.12 0.063 +0.20
11.318 -0.16 0.018 +0.17
11.239 -0.15 0.042 +0.15
11.223 -0.15 0.038 +0.13
11.175 -0.14 0.026 +0.11
11.175 -0.15 0.119 +0.06
11.012 +0.10 0.129 +0.14
11.179 -0.16 0.037 0.00
Relaxed:
P1; a 2.933, b 5.045, c 39.322, α 87.9, β 89.6, γ 90.0
Si 0.622 0.578 0.117
Si 0.640 0.638 0.903
Mo 0.631 0.640 0.010
Mo 0.635 0.982 0.951
Mo 0.126 0.452 0.069
Mo 0.136 0.486 0.951
Mo 0.626 0.949 0.069
Mo 0.131 0.134 0.010
H 0.128 0.792 0.041
H 0.137 0.162 0.928
H 0.133 0.810 0.979
H 0.124 0.115 0.092
H 0.639 0.960 0.903
H 0.628 0.299 0.040
H 0.622 0.899 0.117
H 0.633 0.316 0.980
H 0.900 0.887 0.651
H 0.441 0.936 0.410
H 0.000 0.398 0.543
H 0.875 0.409 0.464
H 0.393 0.901 0.491
H 0.764 0.802 0.663
H 0.575 0.838 0.420
H 0.511 0.825 0.505
H 0.993 0.339 0.450
H 0.137 0.302 0.533
H 0.162 0.456 0.381
H 0.614 0.794 0.582
H 0.860 0.792 0.737
H 0.762 0.984 0.328
H 0.333 0.375 0.624
H 0.686 0.959 0.254
H 0.130 0.500 0.300
H 0.323 0.397 0.701
H 0.188 0.083 0.841
H 0.636 0.885 0.339
H 0.222 0.309 0.610
H 0.050 0.996 0.179
H 0.010 0.902 0.731
H 0.050 0.486 0.211
H 0.351 0.572 0.803
H 0.554 0.049 0.243
H 0.498 0.677 0.795
H 0.260 0.409 0.289
H 0.475 0.293 0.694
H 0.172 0.098 0.168
H 0.750 0.892 0.572
H 0.186 0.561 0.223
H 0.059 0.196 0.849
H 0.025 0.357 0.372
H 0.644 0.623 0.865
H 0.618 0.541 0.155
Si has 2 H at 1.49–1.62 Å; Mo has 4 or 6 H at 1.89–2.08 Å; H–H contacts of 0.74–0.75 Å; Si–Mo contacts of 2.49 Å; Mo–Mo contacts of 2.83–2.90 Å.
By those neighbours, no two Si share an anion; the Mo polyhedra share corners and edges with one another and form sheets. All the bonds between cations and anions together form isolated groups and sheets.

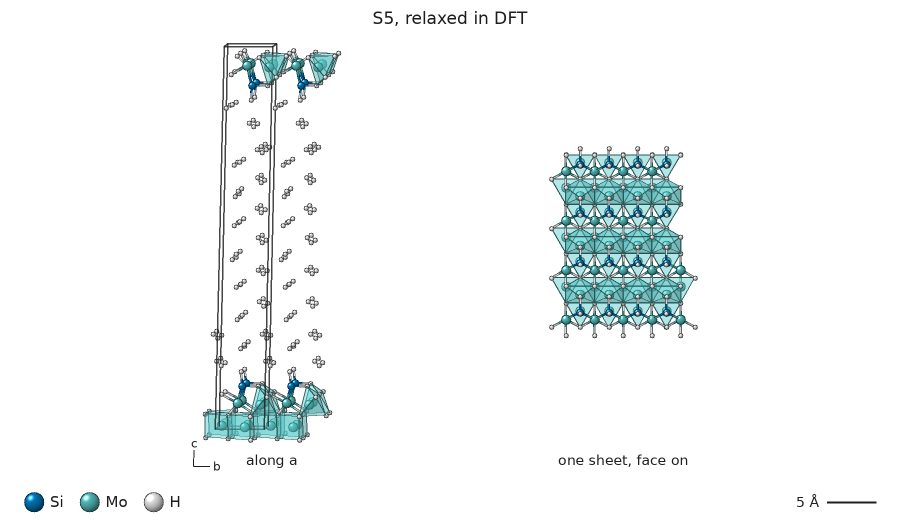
S5, relaxed in DFT, seen along a (left) and as one sheet, face on (right), with its conventional cell outlined. Polyhedra are drawn round Mo where four to nine neighbours enclose it.

Volume 11.18 Å³/atom. Energy +1.2 meV/atom above DFT's lowest, where the learned potential had +1.1 above its own lowest of these.
On the final k-mesh, 11×7×1, the largest force is 0.037 eV/Å.
It is a metal, with 0.111 states per eV and atom at the Fermi level, whose weight in the atoms' spheres is 93% Mo d.
The relaxation and the bands in r²SCAN+rVV10 took 16508 s on 16 CPU cores (Intel(R) Xeon(R) Processor).
The density of states per eV and atom, smeared by 0.1 eV, against the energy in eV from the Fermi level. An orbital's share counts only what lies in the atoms' spheres. Energies with no states are left out. Columns: total, H s, Mo d.
-8.0: 0.11 0.03 0.02
-7.8: 0.18 0.05 0.03
-7.6: 0.24 0.08 0.03
-7.4: 0.18 0.08 0.01
-7.2: 0.17 0.09 0.00
-7.0: 0.22 0.11 0.00
-6.8: 0.26 0.14 0.00
-6.6: 0.37 0.21 0.00
-6.4: 0.51 0.30 0.01
-6.2: 0.67 0.40 0.01
-6.0: 0.64 0.38 0.01
-5.8: 0.41 0.25 0.01
-5.6: 0.17 0.10 0.00
-5.4: 0.06 0.02 0.01
-5.2: 0.09 0.02 0.01
-5.0: 0.13 0.03 0.02
-4.8: 0.12 0.03 0.02
-4.6: 0.09 0.02 0.02
-4.4: 0.14 0.02 0.03
-4.2: 0.14 0.02 0.04
-4.0: 0.09 0.01 0.03
-3.8: 0.09 0.01 0.03
-3.6: 0.12 0.00 0.05
-3.4: 0.18 0.01 0.08
-3.2: 0.09 0.00 0.04
-3.0: 0.09 0.00 0.04
-2.8: 0.14 0.00 0.06
-2.6: 0.18 0.01 0.08
-2.4: 0.15 0.01 0.06
-2.2: 0.11 0.00 0.05
-2.0: 0.10 0.00 0.05
-1.8: 0.13 0.00 0.07
-1.6: 0.20 0.00 0.10
-1.4: 0.20 0.00 0.11
-1.2: 0.17 0.00 0.10
-1.0: 0.21 0.00 0.12
-0.8: 0.21 0.00 0.12
-0.6: 0.17 0.00 0.10
-0.4: 0.10 0.00 0.06
-0.2: 0.09 0.00 0.06
0.0: 0.11 0.00 0.07
0.2: 0.12 0.00 0.08
0.4: 0.10 0.00 0.07
0.6: 0.08 0.00 0.06
0.8: 0.05 0.00 0.03
1.0: 0.04 0.00 0.03
1.2: 0.08 0.00 0.05
1.4: 0.09 0.00 0.06
1.6: 0.14 0.00 0.10
1.8: 0.14 0.00 0.10
2.0: 0.11 0.00 0.08
2.2: 0.08 0.00 0.06
2.4: 0.10 0.00 0.07
2.6: 0.18 0.00 0.12
2.8: 0.24 0.00 0.16
3.0: 0.24 0.00 0.17
3.2: 0.20 0.00 0.14
3.4: 0.18 0.00 0.12
3.6: 0.16 0.00 0.10
3.8: 0.13 0.01 0.07
4.0: 0.15 0.01 0.07
4.2: 0.14 0.01 0.05
4.4: 0.16 0.01 0.03
4.6: 0.23 0.02 0.04
4.8: 0.28 0.02 0.03
5.0: 0.33 0.03 0.03
5.2: 0.39 0.04 0.03
5.4: 0.43 0.05 0.03
5.6: 0.37 0.04 0.03
5.8: 0.35 0.04 0.03
6.0: 0.33 0.04 0.03
6.2: 0.30 0.03 0.03
6.4: 0.26 0.03 0.02
6.6: 0.23 0.02 0.02
6.8: 0.25 0.03 0.02
7.0: 0.23 0.02 0.03
7.2: 0.23 0.02 0.03
7.4: 0.21 0.02 0.02
7.6: 0.20 0.02 0.02
7.8: 0.23 0.02 0.02
8.0: 0.24 0.03 0.02
8.2: 0.23 0.02 0.02
8.4: 0.25 0.03 0.02
8.6: 0.27 0.03 0.02
8.8: 0.30 0.03 0.03
9.0: 0.30 0.03 0.03
9.2: 0.25 0.02 0.02

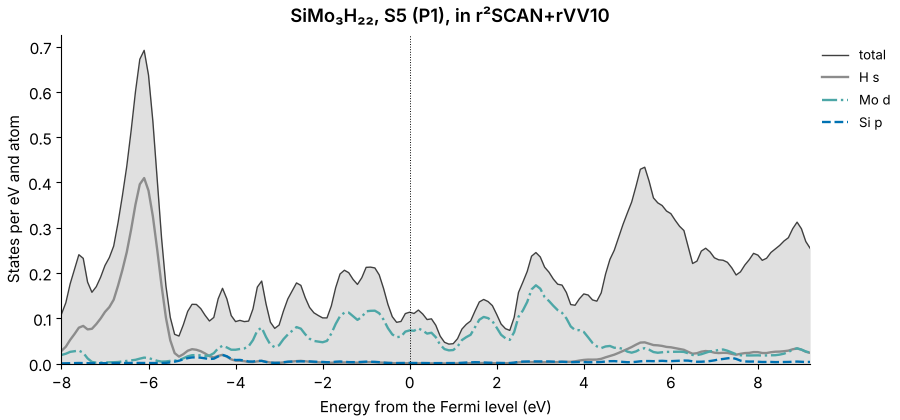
Density of states of S5, smeared by 0.1 eV. It is a metal. No bands along a path were calculated for this cell of 52 atoms.

S6, an ordered state, has 52 atoms in the cell that was calculated.
Its relaxation, from the learned potential's structure, with the volume in Å³/atom, the pressure in GPa, the largest force in eV/Å and the energy in meV/atom above the last step's:
10.908 +0.32 0.280 +1.01
10.749 +0.57 0.280 +1.17
10.877 +0.07 0.069 +0.09
10.802 -0.10 0.018 0.00
Relaxed:
P1; a 2.975, b 5.064, c 37.378, α 93.4, β 92.2, γ 90.0
Si 0.162 0.232 0.882
Si 0.768 0.906 0.104
Mo 0.716 0.815 0.995
Mo 0.745 0.520 0.055
Mo 0.686 0.123 0.932
Mo 0.244 0.015 0.054
Mo 0.185 0.618 0.932
Mo 0.214 0.322 0.991
H 0.201 0.968 0.963
H 0.256 0.357 0.078
H 0.231 0.666 0.026
H 0.162 0.554 0.882
H 0.768 0.584 0.104
H 0.699 0.472 0.961
H 0.674 0.781 0.908
H 0.729 0.170 0.023
H 0.603 0.487 0.332
H 0.922 0.580 0.589
H 0.381 0.040 0.450
H 0.318 0.065 0.533
H 0.786 0.558 0.503
H 0.736 0.577 0.322
H 0.030 0.667 0.576
H 0.896 0.643 0.490
H 0.438 0.157 0.546
H 0.272 0.137 0.462
H 0.454 0.087 0.615
H 0.919 0.615 0.406
H 0.980 0.438 0.249
H 0.628 0.610 0.673
H 0.575 0.103 0.379
H 0.151 0.723 0.741
H 0.161 0.214 0.706
H 0.066 0.062 0.298
H 0.353 0.388 0.169
H 0.753 0.697 0.661
H 0.438 0.007 0.368
H 0.563 0.754 0.818
H 0.835 0.530 0.239
H 0.575 0.235 0.784
H 0.363 0.920 0.205
H 0.021 0.641 0.753
H 0.506 0.010 0.217
H 0.278 0.118 0.694
H 0.190 0.964 0.286
H 0.703 0.671 0.830
H 0.057 0.524 0.416
H 0.702 0.149 0.771
H 0.214 0.474 0.157
H 0.586 0.185 0.627
H 0.789 0.945 0.144
H 0.142 0.193 0.842
Si has 2 H at 1.49–1.63 Å; Mo has 4 or 6 H at 1.87–2.10 Å; H–H contacts of 0.74–0.75 Å; Si–Mo contacts of 2.47 Å; Mo–Mo contacts of 2.75–2.92 Å.
By those neighbours, no two Si share an anion; the Mo polyhedra share corners and edges with one another and form sheets. All the bonds between cations and anions together form isolated groups and sheets.

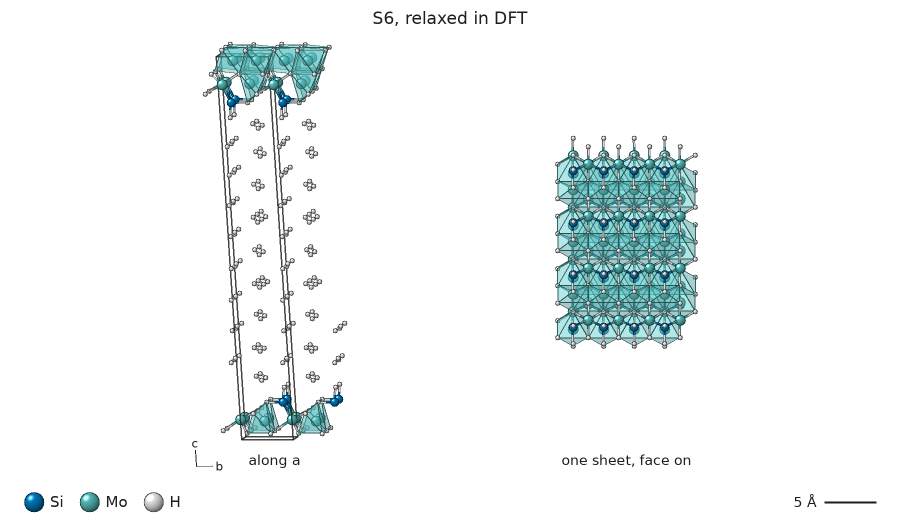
S6, relaxed in DFT, seen along a (left) and as one sheet, face on (right), with its conventional cell outlined. Polyhedra are drawn round Mo where four to nine neighbours enclose it.

Volume 10.80 Å³/atom. Energy +4.6 meV/atom above DFT's lowest, where the learned potential had +2.1 above its own lowest of these.
On the final k-mesh, 11×7×1, the largest force is 0.031 eV/Å.
It is a metal, with 0.102 states per eV and atom at the Fermi level, whose weight in the atoms' spheres is 91% Mo d.
The relaxation and the bands in r²SCAN+rVV10 took 5428 s on 16 CPU cores (AMD EPYC).
The density of states per eV and atom, smeared by 0.1 eV, against the energy in eV from the Fermi level. An orbital's share counts only what lies in the atoms' spheres. Energies with no states are left out. Columns: total, H s, Mo d.
-8.0: 0.09 0.03 0.01
-7.8: 0.17 0.06 0.02
-7.6: 0.19 0.07 0.02
-7.4: 0.20 0.09 0.01
-7.2: 0.18 0.09 0.00
-7.0: 0.22 0.12 0.00
-6.8: 0.29 0.16 0.00
-6.6: 0.42 0.23 0.01
-6.4: 0.60 0.35 0.01
-6.2: 0.71 0.42 0.01
-6.0: 0.53 0.32 0.01
-5.8: 0.33 0.21 0.00
-5.6: 0.10 0.05 0.01
-5.4: 0.08 0.02 0.01
-5.2: 0.13 0.03 0.02
-5.0: 0.13 0.03 0.02
-4.8: 0.11 0.02 0.02
-4.6: 0.16 0.02 0.04
-4.4: 0.12 0.01 0.03
-4.2: 0.09 0.01 0.04
-4.0: 0.11 0.01 0.04
-3.8: 0.16 0.01 0.07
-3.6: 0.16 0.01 0.07
-3.4: 0.12 0.00 0.05
-3.2: 0.14 0.01 0.06
-3.0: 0.12 0.00 0.06
-2.8: 0.13 0.00 0.06
-2.6: 0.12 0.00 0.05
-2.4: 0.11 0.00 0.05
-2.2: 0.10 0.00 0.05
-2.0: 0.11 0.00 0.06
-1.8: 0.14 0.00 0.08
-1.6: 0.23 0.00 0.13
-1.4: 0.25 0.00 0.14
-1.2: 0.21 0.00 0.12
-1.0: 0.18 0.00 0.10
-0.8: 0.11 0.00 0.07
-0.6: 0.08 0.00 0.04
-0.4: 0.09 0.00 0.05
-0.2: 0.10 0.00 0.06
0.0: 0.09 0.00 0.06
0.2: 0.15 0.00 0.10
0.4: 0.13 0.00 0.08
0.6: 0.09 0.00 0.07
0.8: 0.08 0.00 0.05
1.0: 0.10 0.00 0.07
1.2: 0.11 0.00 0.08
1.4: 0.12 0.00 0.08
1.6: 0.10 0.00 0.07
1.8: 0.12 0.00 0.09
2.0: 0.08 0.00 0.05
2.2: 0.10 0.00 0.07
2.4: 0.13 0.00 0.09
2.6: 0.18 0.00 0.12
2.8: 0.28 0.00 0.20
3.0: 0.19 0.00 0.13
3.2: 0.19 0.00 0.13
3.4: 0.16 0.00 0.10
3.6: 0.11 0.00 0.06
3.8: 0.15 0.01 0.08
4.0: 0.13 0.01 0.05
4.2: 0.13 0.01 0.04
4.4: 0.15 0.01 0.03
4.6: 0.24 0.02 0.03
4.8: 0.34 0.03 0.04
5.0: 0.42 0.04 0.03
5.2: 0.42 0.05 0.03
5.4: 0.38 0.04 0.03
5.6: 0.32 0.04 0.02
5.8: 0.33 0.04 0.02
6.0: 0.29 0.03 0.02
6.2: 0.30 0.03 0.03
6.4: 0.24 0.03 0.02
6.6: 0.25 0.03 0.02
6.8: 0.23 0.02 0.02
7.0: 0.23 0.02 0.02
7.2: 0.23 0.02 0.02
7.4: 0.21 0.02 0.02
7.6: 0.22 0.02 0.02
7.8: 0.22 0.03 0.02
8.0: 0.24 0.03 0.02
8.2: 0.26 0.03 0.03
8.4: 0.25 0.03 0.03
8.6: 0.28 0.03 0.03
8.8: 0.25 0.02 0.03
9.0: 0.26 0.02 0.03
9.2: 0.27 0.02 0.03

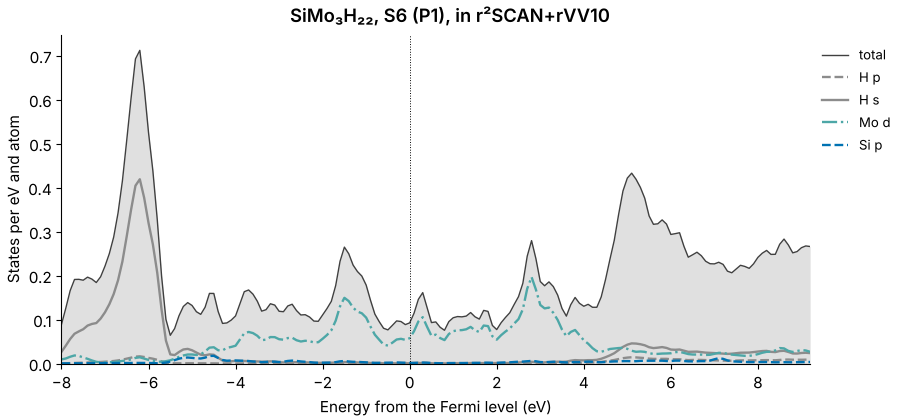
Density of states of S6, smeared by 0.1 eV. It is a metal. No bands along a path were calculated for this cell of 52 atoms.

S7, an ordered state, has 52 atoms in the cell that was calculated.
Its relaxation, from the learned potential's structure, with the volume in Å³/atom, the pressure in GPa, the largest force in eV/Å and the energy in meV/atom above the last step's:
10.971 +0.18 0.207 +0.37
10.809 +0.43 0.232 +0.37
10.832 -0.10 0.051 -0.07
10.808 -0.16 0.035 -0.10
10.716 -0.17 0.055 -0.11
10.726 -0.19 0.019 -0.13
10.726 -0.18 0.112 +0.04
10.568 +0.07 0.115 +0.10
10.712 -0.16 0.020 0.00
Relaxed:
P1; a 2.930, b 5.054, c 37.643, α 92.0, β 91.2, γ 90.0
Si 0.933 0.769 0.115
Si 0.871 0.984 0.891
Mo 0.901 0.045 0.002
Mo 0.885 0.359 0.941
Mo 0.419 0.890 0.065
Mo 0.385 0.861 0.941
Mo 0.919 0.398 0.065
Mo 0.402 0.546 0.004
H 0.409 0.213 0.031
H 0.378 0.526 0.917
H 0.392 0.203 0.970
H 0.933 0.445 0.114
H 0.870 0.306 0.891
H 0.910 0.728 0.034
H 0.425 0.228 0.088
H 0.893 0.700 0.971
H 0.670 0.491 0.665
H 0.414 0.415 0.413
H 0.684 0.958 0.551
H 0.741 0.922 0.468
H 0.182 0.437 0.495
H 0.538 0.398 0.676
H 0.551 0.322 0.424
H 0.296 0.355 0.509
H 0.860 0.847 0.454
H 0.814 0.857 0.540
H 0.146 0.909 0.385
H 0.269 0.373 0.593
H 0.808 0.487 0.747
H 0.783 0.383 0.329
H 0.989 0.973 0.636
H 0.012 0.263 0.256
H 0.186 0.873 0.304
H 0.149 0.004 0.714
H 0.418 0.511 0.826
H 0.667 0.304 0.343
H 0.884 0.891 0.621
H 0.379 0.232 0.178
H 0.940 0.422 0.761
H 0.397 0.752 0.214
H 0.339 0.988 0.796
H 0.867 0.352 0.245
H 0.460 0.939 0.780
H 0.295 0.785 0.291
H 0.280 0.904 0.704
H 0.522 0.327 0.169
H 0.393 0.465 0.582
H 0.544 0.845 0.224
H 0.276 0.442 0.839
H 0.005 0.805 0.376
H 0.861 0.952 0.852
H 0.943 0.797 0.154
Si has 2 H at 1.49–1.64 Å; Mo has 4 or 6 H at 1.87–2.14 Å; H–H contacts of 0.74–0.75 Å; Si–Mo contacts of 2.47–2.49 Å; Mo–Mo contacts of 2.83–2.92 Å.
By those neighbours, no two Si share an anion; the Mo polyhedra share corners and edges with one another and form sheets. All the bonds between cations and anions together form isolated groups and sheets.

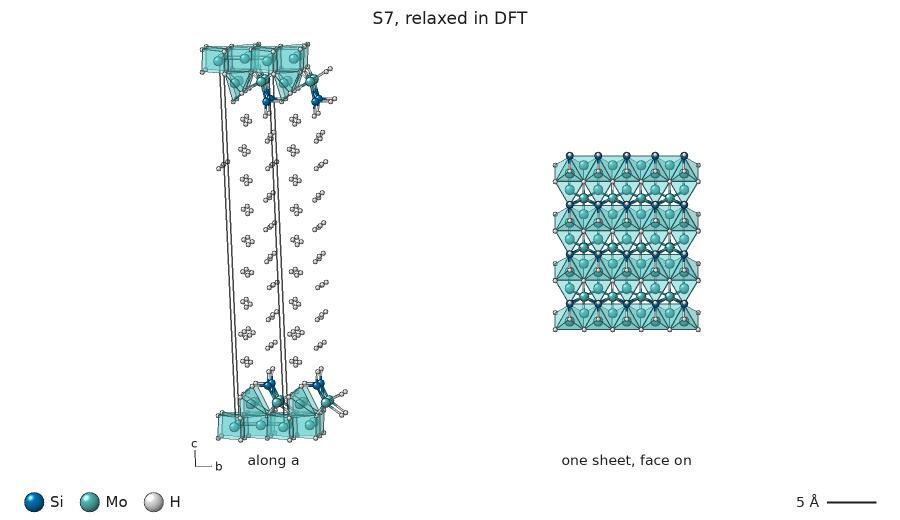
S7, relaxed in DFT, seen along a (left) and as one sheet, face on (right), with its conventional cell outlined. Polyhedra are drawn round Mo where four to nine neighbours enclose it.

Volume 10.71 Å³/atom. Energy +3.1 meV/atom above DFT's lowest, where the learned potential had +2.2 above its own lowest of these.
On the final k-mesh, 11×7×1, the largest force is 0.020 eV/Å.
It is a metal, with 0.113 states per eV and atom at the Fermi level, whose weight in the atoms' spheres is 93% Mo d.
The relaxation and the bands in r²SCAN+rVV10 took 14739 s on 16 CPU cores (AMD EPYC).
The density of states per eV and atom, smeared by 0.1 eV, against the energy in eV from the Fermi level. An orbital's share counts only what lies in the atoms' spheres. Energies with no states are left out. Columns: total, H s, Mo d.
-8.0: 0.15 0.04 0.02
-7.8: 0.24 0.07 0.03
-7.6: 0.26 0.09 0.03
-7.4: 0.16 0.07 0.01
-7.2: 0.18 0.09 0.00
-7.0: 0.21 0.11 0.00
-6.8: 0.29 0.16 0.00
-6.6: 0.41 0.23 0.01
-6.4: 0.58 0.34 0.01
-6.2: 0.67 0.40 0.01
-6.0: 0.55 0.33 0.01
-5.8: 0.30 0.19 0.01
-5.6: 0.14 0.08 0.00
-5.4: 0.08 0.03 0.01
-5.2: 0.10 0.03 0.01
-5.0: 0.12 0.03 0.02
-4.8: 0.12 0.03 0.02
-4.6: 0.14 0.02 0.03
-4.4: 0.16 0.02 0.04
-4.2: 0.07 0.01 0.02
-4.0: 0.07 0.00 0.02
-3.8: 0.07 0.00 0.03
-3.6: 0.13 0.00 0.05
-3.4: 0.13 0.00 0.06
-3.2: 0.09 0.00 0.04
-3.0: 0.11 0.00 0.05
-2.8: 0.17 0.00 0.08
-2.6: 0.20 0.01 0.09
-2.4: 0.14 0.00 0.06
-2.2: 0.15 0.00 0.07
-2.0: 0.13 0.00 0.06
-1.8: 0.12 0.00 0.06
-1.6: 0.18 0.00 0.09
-1.4: 0.21 0.00 0.11
-1.2: 0.18 0.00 0.10
-1.0: 0.20 0.00 0.11
-0.8: 0.21 0.00 0.12
-0.6: 0.15 0.00 0.09
-0.4: 0.09 0.00 0.06
-0.2: 0.10 0.00 0.06
0.0: 0.12 0.00 0.08
0.2: 0.10 0.00 0.07
0.4: 0.10 0.00 0.07
0.6: 0.09 0.00 0.06
0.8: 0.05 0.00 0.04
1.0: 0.04 0.00 0.03
1.2: 0.08 0.00 0.06
1.4: 0.10 0.00 0.07
1.6: 0.12 0.00 0.08
1.8: 0.15 0.00 0.11
2.0: 0.13 0.00 0.09
2.2: 0.08 0.00 0.06
2.4: 0.13 0.00 0.09
2.6: 0.18 0.00 0.12
2.8: 0.24 0.00 0.17
3.0: 0.24 0.00 0.16
3.2: 0.17 0.00 0.11
3.4: 0.15 0.00 0.10
3.6: 0.15 0.00 0.10
3.8: 0.14 0.01 0.07
4.0: 0.16 0.01 0.07
4.2: 0.15 0.01 0.05
4.4: 0.17 0.01 0.04
4.6: 0.22 0.02 0.03
4.8: 0.29 0.03 0.04
5.0: 0.36 0.04 0.03
5.2: 0.41 0.04 0.03
5.4: 0.41 0.04 0.03
5.6: 0.37 0.04 0.03
5.8: 0.35 0.04 0.03
6.0: 0.32 0.04 0.03
6.2: 0.26 0.03 0.03
6.4: 0.26 0.03 0.03
6.6: 0.24 0.03 0.03
6.8: 0.23 0.03 0.03
7.0: 0.23 0.03 0.02
7.2: 0.22 0.02 0.02
7.4: 0.22 0.02 0.02
7.6: 0.22 0.02 0.02
7.8: 0.22 0.02 0.02
8.0: 0.21 0.02 0.02
8.2: 0.24 0.02 0.02
8.4: 0.22 0.02 0.02
8.6: 0.25 0.03 0.02
8.8: 0.28 0.03 0.03
9.0: 0.27 0.03 0.03
9.2: 0.27 0.03 0.03
9.4: 0.24 0.02 0.02

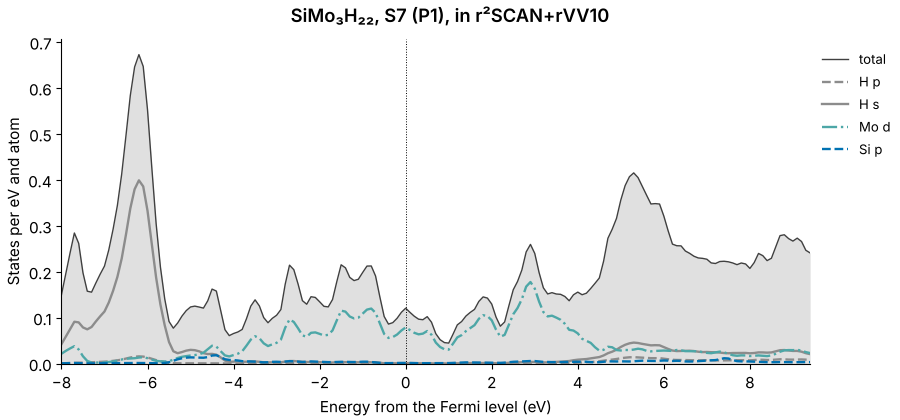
Density of states of S7, smeared by 0.1 eV. It is a metal. No bands along a path were calculated for this cell of 52 atoms.

S8, an ordered state, has 52 atoms in the cell that was calculated.
Its relaxation, from the learned potential's structure, with the volume in Å³/atom, the pressure in GPa, the largest force in eV/Å and the energy in meV/atom above the last step's:
11.716 +0.18 0.209 +0.31
11.543 +0.42 0.235 +0.33
11.608 -0.14 0.056 -0.10
11.600 -0.16 0.022 -0.13
11.600 -0.16 0.119 +0.04
11.430 +0.08 0.125 +0.10
11.571 -0.15 0.028 0.00
Relaxed:
P1; a 2.934, b 5.053, c 40.609, α 90.8, β 91.5, γ 90.0
Si 0.934 0.246 0.102
Si 0.859 0.495 0.895
Mo 0.896 0.540 0.997
Mo 0.876 0.862 0.941
Mo 0.417 0.375 0.056
Mo 0.376 0.364 0.941
Mo 0.917 0.883 0.056
Mo 0.397 0.040 0.999
H 0.406 0.703 0.024
H 0.368 0.033 0.919
H 0.385 0.703 0.968
H 0.934 0.923 0.102
H 0.859 0.817 0.895
H 0.907 0.218 0.027
H 0.425 0.710 0.077
H 0.886 0.199 0.969
H 0.735 0.474 0.656
H 0.376 0.426 0.419
H 0.730 0.952 0.549
H 0.738 0.925 0.472
H 0.203 0.437 0.497
H 0.603 0.382 0.666
H 0.513 0.333 0.430
H 0.319 0.358 0.510
H 0.852 0.853 0.458
H 0.858 0.853 0.539
H 0.113 0.925 0.394
H 0.321 0.364 0.588
H 0.724 0.954 0.762
H 0.840 0.413 0.343
H 0.040 0.962 0.628
H 0.963 0.323 0.273
H 0.233 0.923 0.318
H 0.193 0.978 0.703
H 0.403 0.937 0.835
H 0.715 0.334 0.355
H 0.935 0.880 0.615
H 0.403 0.693 0.158
H 0.882 0.010 0.775
H 0.302 0.223 0.195
H 0.250 0.460 0.805
H 0.813 0.437 0.269
H 0.385 0.507 0.791
H 0.364 0.827 0.308
H 0.336 0.885 0.693
H 0.549 0.810 0.155
H 0.444 0.459 0.577
H 0.461 0.286 0.207
H 0.292 0.031 0.847
H 0.970 0.826 0.385
H 0.845 0.466 0.858
H 0.946 0.270 0.139
Si has 2 H at 1.49–1.63 Å; Mo has 4 or 6 H at 1.87–2.14 Å; H–H contacts of 0.74–0.75 Å; Si–Mo contacts of 2.47–2.49 Å; Mo–Mo contacts of 2.83–2.92 Å.
By those neighbours, no two Si share an anion; the Mo polyhedra share corners and edges with one another and form sheets. All the bonds between cations and anions together form isolated groups and sheets.

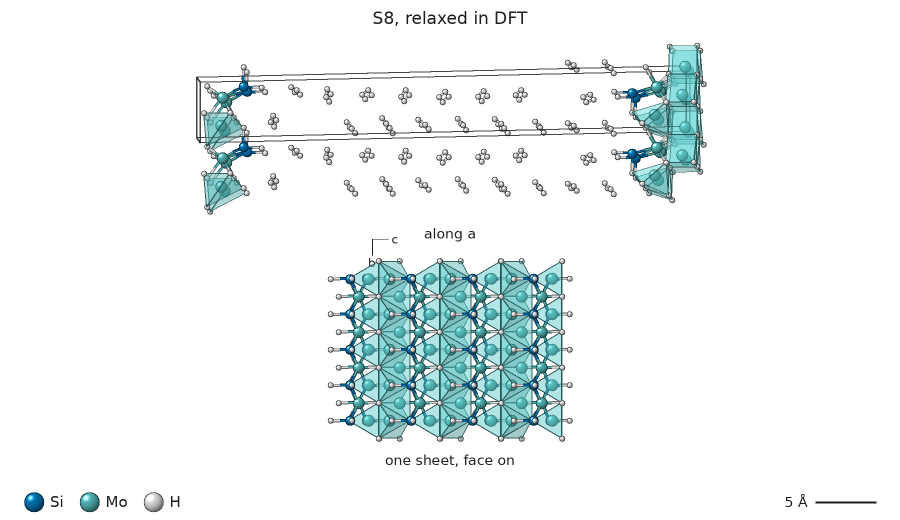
S8, relaxed in DFT, seen along a (above) and as one sheet, face on (below), with its conventional cell outlined. Polyhedra are drawn round Mo where four to nine neighbours enclose it.

Volume 11.57 Å³/atom. Energy +4.5 meV/atom above DFT's lowest, where the learned potential had +3.0 above its own lowest of these.
On the final k-mesh, 11×7×1, the largest force is 0.029 eV/Å.
It is a metal, with 0.113 states per eV and atom at the Fermi level, whose weight in the atoms' spheres is 93% Mo d.
The relaxation and the bands in r²SCAN+rVV10 took 12369 s on 16 CPU cores (AMD EPYC).
The density of states per eV and atom, smeared by 0.1 eV, against the energy in eV from the Fermi level. An orbital's share counts only what lies in the atoms' spheres. Energies with no states are left out. Columns: total, H s, Mo d.
-8.0: 0.14 0.04 0.02
-7.8: 0.22 0.06 0.03
-7.6: 0.25 0.08 0.03
-7.4: 0.16 0.08 0.01
-7.2: 0.19 0.10 0.00
-7.0: 0.23 0.12 0.00
-6.8: 0.31 0.17 0.00
-6.6: 0.43 0.24 0.01
-6.4: 0.60 0.35 0.01
-6.2: 0.66 0.39 0.01
-6.0: 0.56 0.33 0.01
-5.8: 0.30 0.19 0.01
-5.6: 0.12 0.07 0.00
-5.4: 0.07 0.02 0.01
-5.2: 0.10 0.03 0.01
-5.0: 0.12 0.03 0.02
-4.8: 0.12 0.03 0.02
-4.6: 0.13 0.02 0.03
-4.4: 0.16 0.02 0.04
-4.2: 0.08 0.01 0.02
-4.0: 0.07 0.00 0.02
-3.8: 0.07 0.00 0.03
-3.6: 0.12 0.00 0.05
-3.4: 0.13 0.00 0.06
-3.2: 0.09 0.00 0.04
-3.0: 0.11 0.00 0.05
-2.8: 0.17 0.00 0.08
-2.6: 0.21 0.01 0.09
-2.4: 0.14 0.00 0.06
-2.2: 0.15 0.00 0.07
-2.0: 0.14 0.00 0.06
-1.8: 0.12 0.00 0.06
-1.6: 0.18 0.00 0.09
-1.4: 0.21 0.00 0.11
-1.2: 0.18 0.00 0.10
-1.0: 0.20 0.00 0.11
-0.8: 0.22 0.00 0.12
-0.6: 0.15 0.00 0.09
-0.4: 0.09 0.00 0.06
-0.2: 0.10 0.00 0.06
0.0: 0.12 0.00 0.08
0.2: 0.10 0.00 0.07
0.4: 0.10 0.00 0.07
0.6: 0.09 0.00 0.06
0.8: 0.05 0.00 0.04
1.0: 0.04 0.00 0.03
1.2: 0.08 0.00 0.06
1.4: 0.10 0.00 0.07
1.6: 0.12 0.00 0.08
1.8: 0.14 0.00 0.10
2.0: 0.13 0.00 0.10
2.2: 0.08 0.00 0.06
2.4: 0.12 0.00 0.08
2.6: 0.18 0.00 0.12
2.8: 0.24 0.00 0.17
3.0: 0.24 0.00 0.16
3.2: 0.17 0.00 0.11
3.4: 0.16 0.00 0.11
3.6: 0.15 0.00 0.09
3.8: 0.15 0.01 0.07
4.0: 0.17 0.01 0.07
4.2: 0.16 0.01 0.05
4.4: 0.19 0.01 0.04
4.6: 0.22 0.02 0.03
4.8: 0.30 0.03 0.04
5.0: 0.34 0.03 0.02
5.2: 0.40 0.04 0.03
5.4: 0.38 0.04 0.03
5.6: 0.37 0.04 0.03
5.8: 0.36 0.04 0.03
6.0: 0.31 0.03 0.03
6.2: 0.28 0.03 0.03
6.4: 0.28 0.03 0.03
6.6: 0.26 0.03 0.03
6.8: 0.26 0.03 0.02
7.0: 0.26 0.03 0.02
7.2: 0.25 0.03 0.03
7.4: 0.25 0.02 0.03
7.6: 0.26 0.03 0.02
7.8: 0.23 0.02 0.02
8.0: 0.21 0.02 0.02
8.2: 0.24 0.02 0.02
8.4: 0.24 0.02 0.02
8.6: 0.25 0.02 0.02
8.8: 0.29 0.03 0.03
9.0: 0.28 0.03 0.03
9.2: 0.26 0.02 0.03

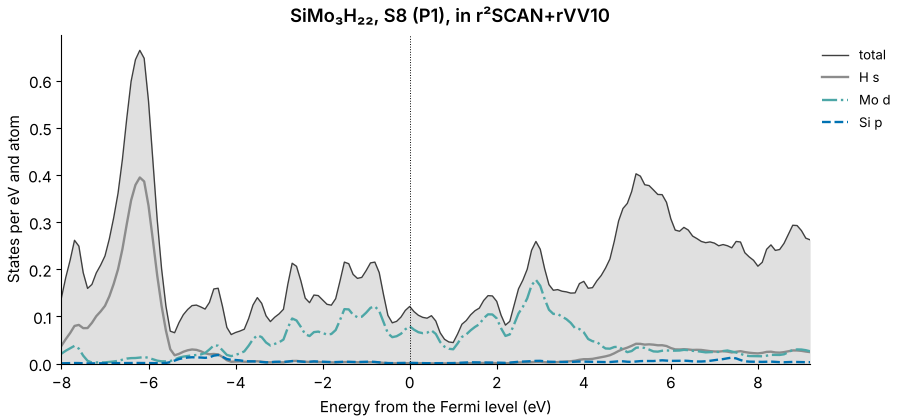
Density of states of S8, smeared by 0.1 eV. It is a metal. No bands along a path were calculated for this cell of 52 atoms.
